# The electronic structure of KTlV6Ag2Au2O18, state by state (part 2 of 2)

The nominal charges in KTlV6Ag2Au2O18 are K +1, Tl +1, V +5, Ag +1, Au +1 and O -2. A search with a learned interatomic potential found its low states, of which a few were chosen to stand for the rest. The states were relaxed in DFT (VASP 6.6.1, r²SCAN+rVV10, PAW, a cutoff of 600 eV, no spin-orbit coupling and no U), keeping their symmetry. They were picked by the potential's energies, as the lowest states of the close polymorphs and of some unlike ones, with samples of the orderings, so some low states are left out. The relaxations used a coarser k-mesh than the final energies and bands. A structure is given by its space group, its conventional cell in Å and degrees, and one atom of each site, with its Wyckoff position and fractional coordinates. Wave vectors and meshes refer to the primitive cell that was calculated, which isn't always the one printed. An atom's neighbours are those within 1.2 times the distance of its nearest, with each distance scaled by the two atoms' covalent radii, and any within the sum of those radii.

F2-7, an ordering of polymorph F2, has 60 atoms in the cell that was calculated.
Relaxed:
P1; a 8.539, b 9.825, c 10.646, α 109.0, β 102.9, γ 93.5
K 0.998 0.495 0.161
K 0.003 0.498 0.502
Tl 0.839 0.077 0.304
Tl 0.850 0.058 0.653
V 0.563 0.344 0.546
V 0.249 0.266 0.634
V 0.435 0.615 0.771
V 0.743 0.695 0.683
V 0.564 0.345 0.881
V 0.240 0.277 0.968
V 0.439 0.624 0.111
V 0.738 0.710 0.020
V 0.569 0.347 0.215
V 0.243 0.275 0.301
V 0.434 0.615 0.439
V 0.741 0.703 0.354
Ag 0.122 0.649 0.905
Ag 0.412 0.967 0.058
Ag 0.416 0.961 0.392
Ag 0.905 0.385 0.779
Au 0.500 0.983 0.817
Au 0.097 0.905 0.824
Au 0.105 0.910 0.160
Au 0.106 0.904 0.490
O 0.695 0.661 0.833
O 0.248 0.526 0.721
O 0.598 0.174 0.503
O 0.957 0.710 0.730
O 0.307 0.308 0.491
O 0.053 0.272 0.603
O 0.498 0.377 0.712
O 0.752 0.443 0.615
O 0.500 0.592 0.611
O 0.267 0.085 0.580
O 0.714 0.863 0.717
O 0.403 0.790 0.813
O 0.696 0.658 0.165
O 0.250 0.531 0.041
O 0.608 0.175 0.830
O 0.949 0.725 0.065
O 0.308 0.303 0.822
O 0.045 0.288 0.923
O 0.499 0.369 0.042
O 0.746 0.447 0.939
O 0.500 0.599 0.946
O 0.243 0.093 0.923
O 0.696 0.875 0.066
O 0.413 0.797 0.163
O 0.698 0.645 0.494
O 0.249 0.516 0.378
O 0.596 0.175 0.172
O 0.949 0.721 0.396
O 0.296 0.314 0.156
O 0.048 0.271 0.273
O 0.504 0.373 0.378
O 0.752 0.441 0.273
O 0.498 0.590 0.275
O 0.269 0.091 0.250
O 0.698 0.869 0.402
O 0.404 0.784 0.482
K has 9 or 10 O at 2.69–3.19 Å (uncounted ones from 3.29); Tl has 4 O at 2.53–2.91 Å; V has 4 or 5 O at 1.62–2.18 Å (uncounted ones from 2.20); Ag has 4 or 6 O at 2.20–2.64 Å; Au has 2 O at 1.99–2.01 Å.
By those neighbours, the K polyhedra share faces with one another and form isolated groups; the Tl polyhedra share corners with one another and form isolated groups; the V polyhedra share corners and edges with one another and form chains; the Ag polyhedra share edges with one another and form isolated groups; no two Au share an anion. All the bonds between cations and anions together form a three-dimensional network.
Volume 13.57 Å³/atom. Energy +6.8 meV/atom above DFT's lowest, where the learned potential had +7.8 above its own lowest of these.
On the final k-mesh, 3×3×3, the largest force is 0.021 eV/Å.
The gap is 1.70 eV, and direct to within 0.005 eV.
The valence top lies at k = (0.000, 0.333, 0.333) in the calculated cell's axes, and is 46% Au d, 24% O p, 11% V d, 9% Ag d and 7% Au s. Its inverse masses along x, y and z are 0.29, 0.02 and 0.03 per electron mass.
The conduction bottom lies at k = (-0.333, -0.333, 0.333) in the calculated cell's axes, and is 80% V d and 11% O p. Its inverse masses along x, y and z are 0.17, 0.20 and 0.33 per electron mass.
The relaxation and the bands in r²SCAN+rVV10 took 8321 s on 60 CPU cores (Intel(R) Xeon(R) Processor).
In our DFT code, on that code's own k-mesh, r²SCAN without rVV10 gives a gap of 1.67 eV and the hybrid with 17.1% exact exchange 2.84 eV. That share is 1/ε∞, with ε∞ = 5.85 from r²SCAN's linear response for F1-3, since this one's own ε∞ wasn't calculated. Adding the shift gives 2.87 eV.

F3-1, an ordered state, has 60 atoms in the cell that was calculated.
Its relaxation, from the learned potential's structure, with the volume in Å³/atom, the pressure in GPa, the largest force in eV/Å and the energy in meV/atom above the last step's:
13.582 -0.86 0.438 +1.78
13.333 +0.37 0.399 +1.83
13.421 +0.25 0.147 +0.44
13.438 +0.17 0.149 +0.41
13.470 -0.09 0.056 +0.11
13.450 0.00 0.077 +0.15
13.447 +0.02 0.025 0.00
Relaxed:
P1; a 8.437, b 9.884, c 10.643, α 111.3, β 99.9, γ 93.7
K 0.996 0.503 0.491
K 0.001 0.503 0.836
Tl 0.842 0.083 0.684
Tl 0.829 0.077 0.308
V 0.570 0.344 0.538
V 0.238 0.274 0.632
V 0.425 0.616 0.773
V 0.733 0.706 0.683
V 0.559 0.346 0.868
V 0.245 0.269 0.967
V 0.432 0.628 0.113
V 0.728 0.714 0.014
V 0.563 0.344 0.202
V 0.245 0.271 0.299
V 0.436 0.614 0.443
V 0.735 0.702 0.345
Ag 0.413 0.961 0.046
Ag 0.419 0.960 0.719
Ag 0.416 0.963 0.395
Ag 0.896 0.357 0.097
Au 0.095 0.629 0.218
Au 0.098 0.906 0.812
Au 0.102 0.912 0.140
Au 0.102 0.908 0.476
O 0.681 0.656 0.825
O 0.243 0.515 0.708
O 0.604 0.172 0.487
O 0.942 0.723 0.724
O 0.302 0.302 0.484
O 0.043 0.270 0.600
O 0.497 0.374 0.703
O 0.751 0.442 0.601
O 0.498 0.592 0.609
O 0.264 0.088 0.581
O 0.687 0.871 0.726
O 0.392 0.788 0.822
O 0.688 0.662 0.157
O 0.235 0.543 0.075
O 0.595 0.175 0.814
O 0.935 0.737 0.040
O 0.294 0.313 0.822
O 0.048 0.275 0.944
O 0.490 0.375 0.036
O 0.743 0.445 0.932
O 0.480 0.598 0.944
O 0.265 0.085 0.903
O 0.680 0.879 0.065
O 0.414 0.802 0.172
O 0.703 0.653 0.491
O 0.254 0.513 0.384
O 0.599 0.174 0.150
O 0.954 0.716 0.363
O 0.306 0.304 0.153
O 0.048 0.268 0.266
O 0.508 0.373 0.371
O 0.751 0.443 0.255
O 0.503 0.597 0.279
O 0.273 0.086 0.242
O 0.702 0.871 0.404
O 0.402 0.786 0.496
K has 9 or 10 O at 2.64–3.19 Å; Tl has 6 O at 2.61–3.13 Å; V has 4 or 5 O at 1.62–2.18 Å (uncounted ones from 2.20); Ag has 4 or 6 O at 2.20–2.63 Å; Au has 2 O at 1.98–2.09 Å.
By those neighbours, the K polyhedra share faces with one another and form isolated groups; the Tl polyhedra share faces with one another and form isolated groups; the V polyhedra share corners and edges with one another and form chains; the Ag polyhedra share edges with one another and form isolated groups and chains; the Au polyhedra share corners with one another and form isolated groups. All the bonds between cations and anions together form a three-dimensional network.

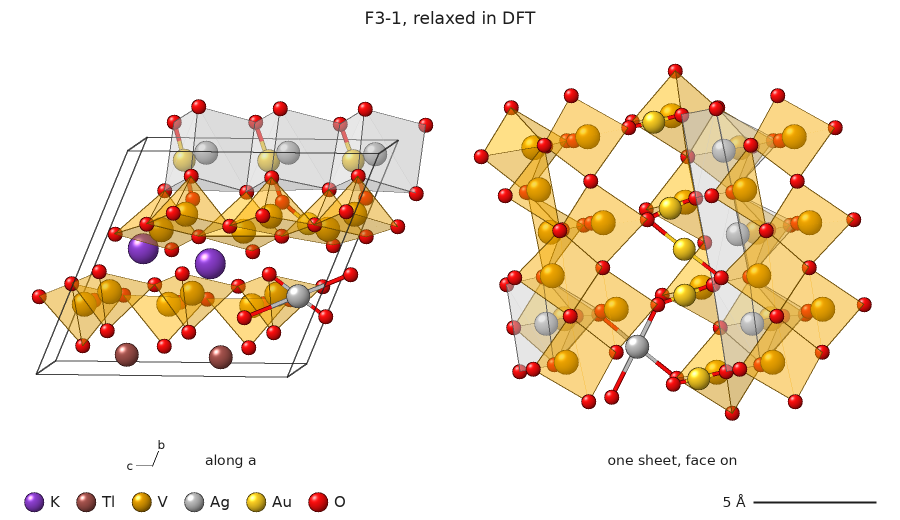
F3-1, relaxed in DFT, seen along a (left) and as one sheet, face on (right), with its conventional cell outlined. Polyhedra are drawn round V and Ag where four to nine neighbours enclose it, and the bonds of K and Tl are left out.

Volume 13.45 Å³/atom. Energy +0.8 meV/atom above DFT's lowest, where the learned potential had +0.7 above its own lowest of these.
On the final k-mesh, 3×3×3, the largest force is 0.029 eV/Å.
The gap is 1.56 eV, and direct.
The valence top lies at k = (0.000, 0.333, 0.000) in the calculated cell's axes, and is 34% Au d, 25% O p, 24% Ag d, 9% V d and 5% Au s. Its inverse masses along x, y and z are 0.14, 0.09 and 0.15 per electron mass.
The conduction bottom lies at k = (0.000, 0.333, 0.000) in the calculated cell's axes, and is 79% V d and 15% O p. Its inverse masses along x, y and z are 0.05, 0.09 and 0.13 per electron mass.
The relaxation and the bands in r²SCAN+rVV10 took 155.3 CPU core-hours.
In our DFT code, on that code's own k-mesh, r²SCAN without rVV10 gives a gap of 1.54 eV and the hybrid with 17.1% exact exchange 2.73 eV. That share is 1/ε∞, with ε∞ = 5.85 from r²SCAN's linear response for F1-3, since this one's own ε∞ wasn't calculated. Adding the shift gives 2.76 eV.
The density of states per eV and atom, smeared by 0.1 eV, against the energy in eV from the valence top. An orbital's share counts only what lies in the atoms' spheres. Energies with no states are left out. Columns: total, O p, V d, Ag d, Au d.
-6.8: 0.22 0.10 0.02 0.00 0.04
-6.6: 0.42 0.20 0.04 0.00 0.08
-6.4: 0.29 0.15 0.04 0.00 0.01
-6.2: 0.31 0.16 0.05 0.00 0.00
-6.0: 0.48 0.24 0.08 0.00 0.01
-5.8: 0.64 0.30 0.10 0.00 0.01
-5.6: 0.72 0.34 0.11 0.01 0.02
-5.4: 0.77 0.36 0.11 0.01 0.04
-5.2: 0.69 0.33 0.10 0.01 0.04
-5.0: 0.71 0.34 0.10 0.02 0.04
-4.8: 0.77 0.37 0.11 0.03 0.04
-4.6: 0.88 0.43 0.12 0.04 0.05
-4.4: 0.91 0.45 0.12 0.05 0.05
-4.2: 0.94 0.47 0.12 0.05 0.04
-4.0: 0.95 0.49 0.12 0.04 0.04
-3.8: 0.87 0.46 0.11 0.03 0.04
-3.6: 0.87 0.45 0.10 0.04 0.05
-3.4: 0.80 0.41 0.08 0.04 0.06
-3.2: 0.68 0.34 0.05 0.04 0.07
-3.0: 0.81 0.38 0.05 0.06 0.11
-2.8: 0.98 0.46 0.05 0.08 0.15
-2.6: 1.04 0.48 0.05 0.08 0.18
-2.4: 0.98 0.44 0.04 0.09 0.20
-2.2: 0.93 0.39 0.04 0.11 0.20
-2.0: 0.96 0.40 0.04 0.16 0.17
-1.8: 1.04 0.38 0.04 0.26 0.17
-1.6: 0.99 0.34 0.04 0.29 0.15
-1.4: 1.00 0.31 0.04 0.30 0.18
-1.2: 0.83 0.25 0.03 0.25 0.16
-1.0: 0.59 0.18 0.03 0.17 0.12
-0.8: 0.67 0.18 0.04 0.22 0.11
-0.6: 0.65 0.18 0.04 0.24 0.09
-0.4: 0.28 0.07 0.01 0.08 0.06
-0.2: 0.18 0.05 0.01 0.05 0.04
0.0: 0.13 0.03 0.01 0.03 0.04
0.2: 0.01 0.00 0.00 0.00 0.00
1.4: 0.02 0.00 0.02 0.00 0.00
1.6: 0.19 0.02 0.13 0.00 0.00
1.8: 0.47 0.06 0.32 0.00 0.01
2.0: 0.70 0.09 0.47 0.00 0.01
2.2: 0.71 0.10 0.47 0.01 0.01
2.4: 0.76 0.12 0.51 0.01 0.01
2.6: 0.89 0.15 0.59 0.01 0.01
2.8: 0.86 0.15 0.56 0.01 0.00
3.0: 0.81 0.15 0.53 0.01 0.00
3.2: 0.30 0.06 0.19 0.00 0.00
3.4: 0.26 0.05 0.15 0.00 0.01
3.6: 0.23 0.04 0.11 0.00 0.01
3.8: 0.23 0.04 0.09 0.00 0.01
4.0: 0.27 0.04 0.10 0.00 0.01
4.2: 0.33 0.05 0.14 0.00 0.01
4.4: 0.41 0.07 0.19 0.00 0.01
4.6: 0.58 0.11 0.29 0.00 0.01
4.8: 0.57 0.11 0.28 0.00 0.01
5.0: 0.59 0.13 0.29 0.00 0.01
5.2: 0.62 0.15 0.30 0.00 0.01
5.4: 0.54 0.14 0.25 0.00 0.01
5.6: 0.48 0.12 0.21 0.00 0.01
5.8: 0.37 0.10 0.13 0.00 0.01
6.0: 0.23 0.06 0.06 0.00 0.01

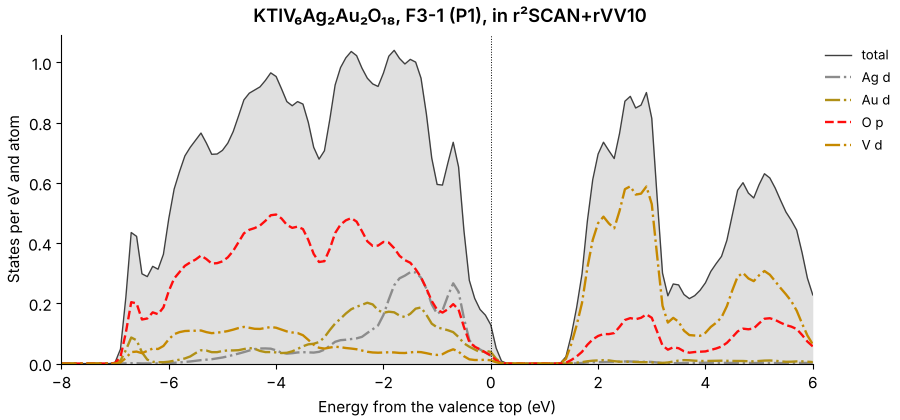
Density of states of F3-1, smeared by 0.1 eV. The gap on the k-mesh is 1.56 eV. The valence top has most weight on Au d, and the conduction bottom on V d. No bands along a path were calculated for this cell of 60 atoms.

F3-123, an ordering of polymorph F3, has 60 atoms in the cell that was calculated.
Relaxed:
P1; a 8.509, b 10.085, c 10.595, α 113.9, β 103.2, γ 93.7
K 0.986 0.499 0.156
K 0.842 0.122 0.332
Tl 0.010 0.534 0.516
Tl 0.841 0.092 0.679
V 0.587 0.357 0.542
V 0.226 0.282 0.615
V 0.430 0.623 0.779
V 0.740 0.729 0.715
V 0.564 0.349 0.860
V 0.251 0.280 0.949
V 0.435 0.623 0.112
V 0.742 0.712 0.037
V 0.565 0.351 0.205
V 0.226 0.270 0.272
V 0.426 0.622 0.444
V 0.736 0.719 0.369
Ag 0.992 0.494 0.832
Ag 0.429 0.966 0.063
Ag 0.417 0.964 0.726
Ag 0.425 0.972 0.397
Au 0.108 0.917 0.825
Au 0.113 0.906 0.147
Au 0.104 0.921 0.482
Au 0.872 0.069 0.992
O 0.685 0.669 0.841
O 0.242 0.517 0.716
O 0.620 0.186 0.485
O 0.947 0.733 0.761
O 0.224 0.307 0.452
O 0.031 0.270 0.608
O 0.491 0.378 0.685
O 0.770 0.463 0.621
O 0.493 0.606 0.616
O 0.265 0.102 0.546
O 0.723 0.909 0.798
O 0.399 0.794 0.837
O 0.698 0.657 0.173
O 0.246 0.524 0.038
O 0.593 0.178 0.794
O 0.952 0.721 0.067
O 0.311 0.314 0.807
O 0.053 0.280 0.911
O 0.510 0.377 0.033
O 0.751 0.451 0.921
O 0.500 0.599 0.948
O 0.272 0.096 0.884
O 0.710 0.880 0.099
O 0.410 0.796 0.170
O 0.693 0.690 0.525
O 0.242 0.512 0.363
O 0.604 0.183 0.152
O 0.947 0.737 0.414
O 0.311 0.313 0.141
O 0.024 0.230 0.180
O 0.497 0.375 0.376
O 0.747 0.460 0.286
O 0.498 0.602 0.285
O 0.274 0.095 0.223
O 0.696 0.885 0.412
O 0.391 0.792 0.500
K has 6 or 9 O at 2.61–3.12 Å; Tl has 6 or 7 O at 2.58–2.97 Å; V has 4 or 5 O at 1.62–2.19 Å (uncounted ones from 2.22); Ag has 5 to 8 O at 2.26–2.82 Å (uncounted ones from 2.86); Au has 2 O at 1.98–2.07 Å.
By those neighbours, the K polyhedra share corners with one another and form isolated groups; no two Tl share an anion; the V polyhedra share corners and edges with one another and form chains; the Ag polyhedra share corners and edges with one another and form isolated groups and chains; no two Au share an anion. All the bonds between cations and anions together form a three-dimensional network.
Volume 13.28 Å³/atom. Energy +11.9 meV/atom above DFT's lowest, where the learned potential had +11.8 above its own lowest of these.
On the final k-mesh, 3×3×3, the largest force is 0.031 eV/Å.
The gap is 1.51 eV, and the smallest direct one 1.52 eV.
The valence top lies at k = (-0.333, 0.333, 0.333) in the calculated cell's axes, and is 49% Au d, 23% O p, 10% Au s, 10% Ag d and 4% V d. Its inverse masses along x, y and z are 0.04, 0.13 and 0.03 per electron mass.
The conduction bottom lies at k = (0.000, 0.333, 0.000) in the calculated cell's axes, and is 74% V d, 10% O p, 6% Au d and 5% Au s. Its inverse masses along x, y and z are 0.02, 0.06 and 0.16 per electron mass.
The relaxation and the bands in r²SCAN+rVV10 took 7817 s on 60 CPU cores (AMD EPYC), not counting earlier runs of it.
In our DFT code, on that code's own k-mesh, r²SCAN without rVV10 gives a gap of 1.47 eV and the hybrid with 17.1% exact exchange 2.64 eV. That share is 1/ε∞, with ε∞ = 5.85 from r²SCAN's linear response for F1-3, since this one's own ε∞ wasn't calculated. Adding the shift gives 2.68 eV.

F3-13, an ordered state, assigned to no polymorph, has 60 atoms in the cell that was calculated.
Relaxed:
P1; a 8.449, b 10.095, c 10.623, α 112.6, β 101.4, γ 93.4
K 0.998 0.504 0.826
K 0.997 0.501 0.169
Tl 0.832 0.087 0.650
Tl 0.863 0.067 0.018
V 0.561 0.345 0.535
V 0.239 0.271 0.622
V 0.430 0.614 0.780
V 0.731 0.710 0.693
V 0.566 0.351 0.869
V 0.230 0.280 0.955
V 0.429 0.616 0.111
V 0.744 0.703 0.030
V 0.558 0.347 0.201
V 0.243 0.266 0.290
V 0.429 0.622 0.446
V 0.732 0.708 0.360
Ag 0.097 0.627 0.558
Ag 0.419 0.969 0.720
Ag 0.416 0.963 0.384
Ag 0.893 0.351 0.427
Au 0.484 0.980 0.001
Au 0.093 0.912 0.802
Au 0.108 0.901 0.144
Au 0.100 0.909 0.485
O 0.694 0.663 0.837
O 0.242 0.522 0.705
O 0.595 0.177 0.488
O 0.945 0.722 0.724
O 0.302 0.304 0.480
O 0.040 0.270 0.585
O 0.498 0.384 0.704
O 0.748 0.444 0.593
O 0.495 0.601 0.617
O 0.264 0.089 0.564
O 0.694 0.876 0.745
O 0.394 0.786 0.843
O 0.692 0.650 0.168
O 0.245 0.515 0.045
O 0.598 0.181 0.804
O 0.954 0.715 0.065
O 0.294 0.316 0.811
O 0.034 0.277 0.927
O 0.500 0.369 0.033
O 0.750 0.448 0.933
O 0.496 0.592 0.947
O 0.246 0.097 0.880
O 0.717 0.870 0.094
O 0.397 0.784 0.169
O 0.686 0.659 0.501
O 0.240 0.528 0.391
O 0.593 0.174 0.148
O 0.944 0.724 0.405
O 0.294 0.307 0.144
O 0.043 0.271 0.265
O 0.490 0.371 0.367
O 0.745 0.440 0.273
O 0.491 0.589 0.279
O 0.261 0.087 0.226
O 0.688 0.871 0.410
O 0.402 0.793 0.499
K has 9 O at 2.67–3.10 Å; Tl has 5 or 6 O at 2.63–3.04 Å; V has 4 or 5 O at 1.61–2.18 Å (uncounted ones from 2.23); Ag has 4 or 6 O at 2.27–2.67 Å; Au has 2 O at 1.99–2.01 Å.
By those neighbours, the K polyhedra share faces with one another and form isolated groups; the Tl polyhedra share edges with one another and form isolated groups; the V polyhedra share corners and edges with one another and form chains; the Ag polyhedra share edges with one another and form isolated groups; no two Au share an anion. All the bonds between cations and anions together form a three-dimensional network.
Volume 13.52 Å³/atom. Energy +5.7 meV/atom above DFT's lowest, where the learned potential had +6.4 above its own lowest of these.
On the final k-mesh, 3×3×3, the largest force is 0.029 eV/Å.
The gap is 1.78 eV, and direct to within 0.005 eV.
The valence top lies at k = (-0.333, 0.333, 0.333) in the calculated cell's axes, and is 41% Au d, 27% O p, 12% Ag d, 9% V d and 7% Au s. Its inverse masses along x, y and z are 0.15, 0.08 and 0.18 per electron mass.
The conduction bottom lies at k = (-0.333, -0.333, 0.333) in the calculated cell's axes, and is 81% V d and 12% O p. Its inverse masses along x, y and z are 0.21, 0.21 and 0.31 per electron mass.
The relaxation and the bands in r²SCAN+rVV10 took 154.85 CPU core-hours.
In our DFT code, on that code's own k-mesh, r²SCAN without rVV10 gives a gap of 1.74 eV and the hybrid with 17.1% exact exchange 2.92 eV. That share is 1/ε∞, with ε∞ = 5.85 from r²SCAN's linear response for F1-3, since this one's own ε∞ wasn't calculated. Adding the shift gives 2.96 eV.

F3-2, an ordering of polymorph F3, has 60 atoms in the cell that was calculated.
Its relaxation, from the learned potential's structure, with the volume in Å³/atom, the pressure in GPa, the largest force in eV/Å and the energy in meV/atom above the last step's:
13.435 -0.82 0.409 +1.72
13.184 +0.38 0.423 +2.11
13.271 +0.16 0.303 +0.62
13.278 +0.20 0.195 +0.55
13.303 +0.01 0.128 +0.27
13.315 -0.10 0.122 +0.17
13.296 +0.01 0.067 +0.06
13.291 +0.05 0.083 +0.10
13.298 -0.03 0.024 0.00
Relaxed:
P1; a 8.385, b 10.070, c 10.633, α 113.7, β 101.6, γ 92.4
K 0.005 0.514 0.500
K 0.000 0.500 0.833
Tl 0.855 0.093 0.992
Tl 0.852 0.083 0.345
V 0.573 0.359 0.535
V 0.244 0.281 0.623
V 0.433 0.621 0.781
V 0.738 0.708 0.698
V 0.580 0.356 0.872
V 0.245 0.280 0.958
V 0.429 0.628 0.116
V 0.736 0.717 0.031
V 0.578 0.360 0.204
V 0.248 0.281 0.288
V 0.428 0.620 0.443
V 0.744 0.715 0.366
Ag 0.433 0.978 0.061
Ag 0.396 0.958 0.721
Ag 0.000 0.501 0.163
Ag 0.409 0.975 0.383
Au 0.679 0.040 0.626
Au 0.103 0.917 0.826
Au 0.102 0.916 0.147
Au 0.108 0.914 0.473
O 0.691 0.655 0.837
O 0.250 0.517 0.713
O 0.607 0.188 0.463
O 0.949 0.732 0.747
O 0.308 0.316 0.478
O 0.046 0.277 0.584
O 0.513 0.374 0.703
O 0.756 0.460 0.603
O 0.493 0.596 0.613
O 0.271 0.096 0.557
O 0.685 0.872 0.759
O 0.395 0.790 0.839
O 0.689 0.681 0.178
O 0.245 0.525 0.055
O 0.621 0.179 0.807
O 0.947 0.731 0.073
O 0.298 0.311 0.811
O 0.048 0.281 0.939
O 0.507 0.375 0.031
O 0.762 0.454 0.949
O 0.497 0.595 0.950
O 0.271 0.094 0.895
O 0.692 0.884 0.077
O 0.394 0.799 0.168
O 0.703 0.671 0.508
O 0.240 0.526 0.370
O 0.622 0.192 0.154
O 0.954 0.728 0.392
O 0.315 0.313 0.146
O 0.049 0.280 0.256
O 0.509 0.393 0.370
O 0.761 0.467 0.265
O 0.500 0.605 0.283
O 0.270 0.095 0.221
O 0.710 0.893 0.437
O 0.400 0.793 0.505
K has 9 O at 2.65–3.08 Å; Tl has 6 O at 2.64–3.07 Å; V has 4 or 5 O at 1.62–2.17 Å (uncounted ones from 2.21); Ag has 5 to 8 O at 2.24–2.86 Å (uncounted ones from 2.71); Au has 2 O at 1.99–2.04 Å.
By those neighbours, the K polyhedra share faces with one another and form isolated groups; the Tl polyhedra share faces with one another and form isolated groups; the V polyhedra share corners and edges with one another and form chains; the Ag polyhedra share corners and edges with one another and form isolated groups and chains; no two Au share an anion. All the bonds between cations and anions together form a three-dimensional network.

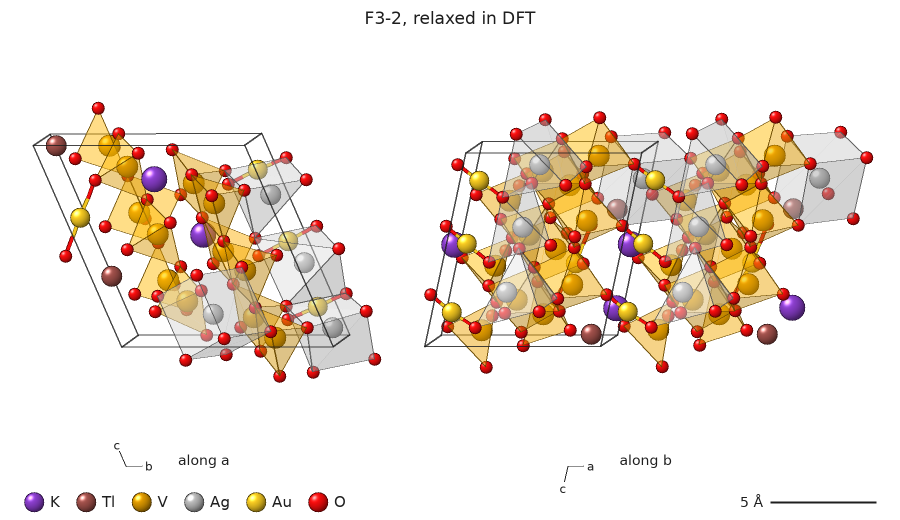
F3-2, relaxed in DFT, seen along a (left) and along b (right), with its conventional cell outlined. Polyhedra are drawn round V and Ag, and the bonds of K and Tl are left out.

Volume 13.30 Å³/atom. Energy +2.6 meV/atom above DFT's lowest, where the learned potential had +3.5 above its own lowest of these.
On the final k-mesh, 3×3×3, the largest force is 0.019 eV/Å.
The gap is 1.83 eV, and the smallest direct one 1.85 eV.
The valence top lies at k = (-0.333, 0.333, 0.333) in the calculated cell's axes, and is 42% Au d, 24% O p, 18% Ag d, 10% Au s and 4% V d. Its inverse masses along x, y and z are 0.18, 0.16 and 0.46 per electron mass.
The conduction bottom lies at k = (0.000, 0.333, 0.000) in the calculated cell's axes, and is 78% V d and 13% O p. Its inverse masses along x, y and z are 0.04, 0.18 and 0.17 per electron mass.
The relaxation and the bands in r²SCAN+rVV10 took 6986 s on 60 CPU cores (AMD EPYC).
In our DFT code, on that code's own k-mesh, r²SCAN without rVV10 gives a gap of 1.81 eV and the hybrid with 17.1% exact exchange 2.96 eV. That share is 1/ε∞, with ε∞ = 5.85 from r²SCAN's linear response for F1-3, since this one's own ε∞ wasn't calculated. Adding the shift gives 2.98 eV.
The density of states per eV and atom, smeared by 0.1 eV, against the energy in eV from the valence top. An orbital's share counts only what lies in the atoms' spheres. Energies with no states are left out. Columns: total, O p, V d, Ag d, Au d.
-6.6: 0.10 0.05 0.01 0.00 0.02
-6.4: 0.50 0.24 0.05 0.00 0.09
-6.2: 0.30 0.16 0.04 0.00 0.02
-6.0: 0.31 0.16 0.05 0.00 0.00
-5.8: 0.51 0.25 0.08 0.00 0.01
-5.6: 0.66 0.31 0.11 0.00 0.02
-5.4: 0.72 0.34 0.11 0.01 0.03
-5.2: 0.75 0.36 0.11 0.01 0.04
-5.0: 0.72 0.35 0.11 0.02 0.04
-4.8: 0.77 0.37 0.11 0.02 0.05
-4.6: 0.76 0.36 0.11 0.02 0.05
-4.4: 0.77 0.38 0.10 0.03 0.05
-4.2: 0.83 0.41 0.11 0.04 0.05
-4.0: 0.87 0.44 0.11 0.04 0.04
-3.8: 0.95 0.50 0.12 0.04 0.04
-3.6: 0.94 0.51 0.12 0.03 0.03
-3.4: 0.83 0.45 0.10 0.03 0.04
-3.2: 0.78 0.41 0.08 0.04 0.05
-3.0: 0.78 0.39 0.06 0.05 0.08
-2.8: 0.77 0.36 0.05 0.06 0.10
-2.6: 0.91 0.42 0.05 0.08 0.14
-2.4: 1.00 0.47 0.05 0.09 0.16
-2.2: 0.95 0.44 0.05 0.08 0.17
-2.0: 0.86 0.36 0.04 0.09 0.20
-1.8: 1.01 0.41 0.04 0.18 0.18
-1.6: 1.14 0.43 0.04 0.29 0.17
-1.4: 1.19 0.39 0.04 0.37 0.19
-1.2: 1.03 0.32 0.04 0.32 0.19
-1.0: 0.84 0.25 0.04 0.27 0.15
-0.8: 0.68 0.20 0.04 0.22 0.12
-0.6: 0.58 0.18 0.03 0.17 0.10
-0.4: 0.54 0.16 0.03 0.15 0.09
-0.2: 0.47 0.12 0.03 0.11 0.10
0.0: 0.17 0.04 0.01 0.03 0.05
0.2: 0.01 0.00 0.00 0.00 0.00
1.8: 0.16 0.02 0.11 0.00 0.00
2.0: 0.52 0.07 0.35 0.00 0.01
2.2: 0.71 0.10 0.49 0.00 0.01
2.4: 0.72 0.10 0.48 0.00 0.01
2.6: 0.74 0.12 0.49 0.01 0.01
2.8: 0.98 0.17 0.65 0.01 0.01
3.0: 0.89 0.16 0.59 0.00 0.01
3.2: 0.66 0.12 0.43 0.00 0.00
3.4: 0.34 0.07 0.22 0.00 0.00
3.6: 0.22 0.04 0.12 0.00 0.01
3.8: 0.22 0.04 0.11 0.00 0.01
4.0: 0.23 0.04 0.10 0.00 0.01
4.2: 0.23 0.04 0.09 0.00 0.01
4.4: 0.35 0.05 0.15 0.00 0.01
4.6: 0.43 0.07 0.21 0.00 0.01
4.8: 0.54 0.10 0.27 0.00 0.01
5.0: 0.56 0.11 0.27 0.00 0.01
5.2: 0.61 0.14 0.30 0.00 0.01
5.4: 0.56 0.14 0.27 0.00 0.01
5.6: 0.49 0.12 0.23 0.00 0.01
5.8: 0.51 0.13 0.23 0.00 0.01
6.0: 0.34 0.09 0.13 0.00 0.01
6.2: 0.26 0.07 0.07 0.00 0.01
6.4: 0.21 0.05 0.05 0.00 0.01
6.6: 0.20 0.04 0.03 0.00 0.01
6.8: 0.12 0.03 0.01 0.00 0.00
7.0: 0.14 0.03 0.01 0.00 0.01

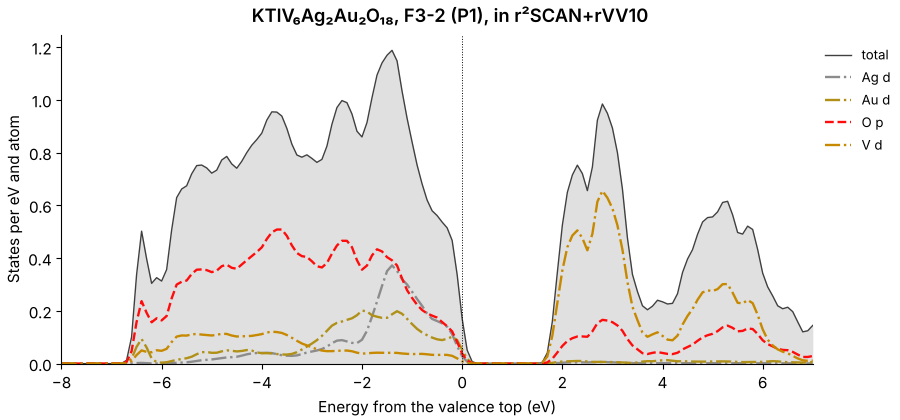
Density of states of F3-2, smeared by 0.1 eV. The gap on the k-mesh is 1.83 eV. The valence top has most weight on Au d, and the conduction bottom on V d. No bands along a path were calculated for this cell of 60 atoms.

F3-4, an ordered state of polymorph F3-1, has 60 atoms in the cell that was calculated.
Relaxed:
P1; a 8.492, b 9.895, c 10.645, α 111.1, β 99.7, γ 94.7
K 0.997 0.506 0.490
K 0.813 0.093 0.318
Tl 0.996 0.503 0.835
Tl 0.838 0.090 0.691
V 0.567 0.343 0.538
V 0.237 0.270 0.630
V 0.426 0.614 0.771
V 0.731 0.707 0.682
V 0.555 0.346 0.868
V 0.244 0.268 0.967
V 0.433 0.629 0.114
V 0.726 0.719 0.014
V 0.561 0.345 0.201
V 0.244 0.268 0.299
V 0.437 0.613 0.442
V 0.736 0.705 0.345
Ag 0.414 0.959 0.042
Ag 0.417 0.957 0.718
Ag 0.411 0.961 0.393
Ag 0.896 0.356 0.098
Au 0.095 0.630 0.218
Au 0.097 0.907 0.810
Au 0.106 0.911 0.137
Au 0.105 0.905 0.478
O 0.679 0.658 0.824
O 0.245 0.509 0.703
O 0.599 0.171 0.488
O 0.940 0.723 0.720
O 0.305 0.298 0.483
O 0.042 0.260 0.587
O 0.497 0.374 0.704
O 0.749 0.442 0.598
O 0.499 0.591 0.608
O 0.266 0.087 0.583
O 0.688 0.872 0.726
O 0.390 0.784 0.819
O 0.687 0.666 0.158
O 0.237 0.544 0.080
O 0.589 0.175 0.816
O 0.933 0.740 0.040
O 0.289 0.312 0.821
O 0.047 0.270 0.949
O 0.485 0.377 0.035
O 0.739 0.445 0.934
O 0.479 0.599 0.945
O 0.265 0.086 0.905
O 0.684 0.884 0.064
O 0.417 0.804 0.173
O 0.701 0.655 0.490
O 0.256 0.509 0.383
O 0.593 0.175 0.146
O 0.954 0.715 0.362
O 0.305 0.304 0.154
O 0.048 0.259 0.268
O 0.509 0.372 0.370
O 0.749 0.444 0.253
O 0.504 0.599 0.279
O 0.277 0.085 0.241
O 0.710 0.875 0.405
O 0.403 0.784 0.496
K has 6 or 9 O at 2.65–3.01 Å; Tl has 6 or 9 O at 2.59–3.21 Å (uncounted ones from 3.24); V has 4 or 5 O at 1.61–2.19 Å (uncounted ones from 2.19); Ag has 4 or 6 O at 2.19–2.75 Å; Au has 2 O at 1.98–2.08 Å.
By those neighbours, the K polyhedra share edges with one another and form isolated groups; the Tl polyhedra share edges with one another and form isolated groups; the V polyhedra share corners and edges with one another and form chains; the Ag polyhedra share edges with one another and form isolated groups and chains; the Au polyhedra share corners with one another and form isolated groups. All the bonds between cations and anions together form a three-dimensional network.
Volume 13.54 Å³/atom. Energy +5.4 meV/atom above DFT's lowest, where the learned potential had +4.0 above its own lowest of these.
On the final k-mesh, 3×3×3, the largest force is 0.027 eV/Å.
The gap is 1.56 eV, and direct.
The valence top lies at k = (0.000, 0.333, 0.000) in the calculated cell's axes, and is 30% Au d, 29% Ag d, 25% O p, 8% V d and 4% Au s. Its inverse masses along x, y and z are 0.12, 0.12 and 0.14 per electron mass.
The conduction bottom lies at k = (0.000, 0.333, 0.000) in the calculated cell's axes, and is 79% V d and 15% O p. Its inverse masses along x, y and z are 0.05, 0.10 and 0.12 per electron mass.
The relaxation and the bands in r²SCAN+rVV10 took 8179 s on 60 CPU cores (Intel(R) Xeon(R) Processor).
In our DFT code, on that code's own k-mesh, r²SCAN without rVV10 gives a gap of 1.53 eV and the hybrid with 17.1% exact exchange 2.74 eV. That share is 1/ε∞, with ε∞ = 5.85 from r²SCAN's linear response for F1-3, since this one's own ε∞ wasn't calculated. Adding the shift gives 2.76 eV.

F3-51, an ordering of polymorph F3, has 60 atoms in the cell that was calculated.
Relaxed:
P1; a 8.555, b 9.946, c 10.624, α 112.2, β 101.3, γ 93.8
K 0.009 0.515 0.510
K 0.009 0.517 0.167
Tl 0.858 0.092 0.989
Tl 0.846 0.092 0.347
V 0.566 0.354 0.539
V 0.246 0.285 0.632
V 0.437 0.625 0.784
V 0.739 0.718 0.695
V 0.570 0.355 0.874
V 0.240 0.291 0.963
V 0.443 0.629 0.116
V 0.752 0.710 0.027
V 0.571 0.359 0.210
V 0.244 0.280 0.293
V 0.436 0.628 0.448
V 0.744 0.714 0.362
Ag 0.920 0.404 0.781
Ag 0.390 0.969 0.721
Ag 0.387 0.968 0.375
Ag 0.671 0.039 0.618
Au 0.491 0.990 0.008
Au 0.094 0.919 0.820
Au 0.110 0.908 0.135
Au 0.105 0.916 0.486
O 0.690 0.672 0.837
O 0.257 0.523 0.717
O 0.596 0.180 0.483
O 0.944 0.730 0.737
O 0.302 0.315 0.484
O 0.050 0.282 0.608
O 0.505 0.382 0.705
O 0.751 0.451 0.605
O 0.498 0.606 0.618
O 0.270 0.099 0.569
O 0.700 0.888 0.745
O 0.396 0.797 0.844
O 0.704 0.663 0.171
O 0.260 0.528 0.051
O 0.602 0.181 0.813
O 0.958 0.719 0.053
O 0.312 0.319 0.820
O 0.044 0.292 0.927
O 0.513 0.376 0.039
O 0.756 0.453 0.933
O 0.506 0.600 0.950
O 0.248 0.105 0.894
O 0.728 0.882 0.092
O 0.415 0.800 0.173
O 0.697 0.669 0.505
O 0.252 0.534 0.385
O 0.603 0.182 0.161
O 0.951 0.729 0.403
O 0.302 0.319 0.149
O 0.050 0.281 0.263
O 0.501 0.384 0.374
O 0.754 0.453 0.276
O 0.505 0.599 0.283
O 0.263 0.097 0.229
O 0.708 0.885 0.415
O 0.414 0.804 0.503
K has 9 O at 2.69–3.16 Å; Tl has 6 O at 2.64–3.07 Å; V has 4 or 5 O at 1.63–2.19 Å (uncounted ones from 2.22); Ag has 4 or 5 O at 2.22–2.54 Å; Au has 2 O at 1.98–2.02 Å.
By those neighbours, the K polyhedra share faces with one another and form isolated groups; the Tl polyhedra share faces with one another and form isolated groups; the V polyhedra share corners and edges with one another and form chains; the Ag polyhedra share corners and edges with one another and form isolated groups; no two Au share an anion. All the bonds between cations and anions together form a three-dimensional network.
Volume 13.51 Å³/atom. Energy +7.5 meV/atom above DFT's lowest, where the learned potential had +8.6 above its own lowest of these.
On the final k-mesh, 3×3×3, the largest force is 0.015 eV/Å.
The gap is 1.73 eV, and the smallest direct one 1.74 eV.
The valence top lies at k = (-0.333, 0.333, 0.333) in the calculated cell's axes, and is 47% Au d, 26% O p, 9% V d, 8% Au s and 6% Ag d. Its inverse masses along x, y and z are 0.23, 0.17 and 0.14 per electron mass.
The conduction bottom lies at k = (0.000, 0.333, 0.000) in the calculated cell's axes, and is 79% V d and 14% O p. Its inverse masses along x, y and z are 0.04, 0.29 and 0.09 per electron mass.
The relaxation and the bands in r²SCAN+rVV10 took 13184 s on 60 CPU cores (Intel(R) Xeon(R) Processor), not counting earlier runs of it.
In our DFT code, on that code's own k-mesh, r²SCAN without rVV10 gives a gap of 1.68 eV and the hybrid with 17.1% exact exchange 2.81 eV. That share is 1/ε∞, with ε∞ = 5.85 from r²SCAN's linear response for F1-3, since this one's own ε∞ wasn't calculated. Adding the shift gives 2.87 eV.

F3-9, an ordering of polymorph F3, has 60 atoms in the cell that was calculated.
Its relaxation, from the learned potential's structure, with the volume in Å³/atom, the pressure in GPa, the largest force in eV/Å and the energy in meV/atom above the last step's:
13.588 -0.85 0.495 +1.85
13.367 +0.18 0.489 +1.86
13.438 +0.11 0.256 +0.59
13.436 +0.30 0.151 +0.38
13.475 -0.03 0.079 +0.11
13.476 -0.10 0.064 +0.06
13.463 -0.02 0.017 0.00
Relaxed:
P1; a 8.535, b 9.802, c 10.660, α 111.7, β 99.6, γ 94.2
K 0.999 0.507 0.491
K 0.999 0.493 0.834
Tl 0.839 0.107 0.991
Tl 0.840 0.085 0.335
V 0.571 0.349 0.539
V 0.241 0.279 0.634
V 0.432 0.623 0.776
V 0.741 0.711 0.685
V 0.563 0.354 0.872
V 0.246 0.280 0.972
V 0.438 0.631 0.115
V 0.733 0.717 0.015
V 0.570 0.355 0.205
V 0.249 0.278 0.301
V 0.443 0.622 0.447
V 0.743 0.701 0.345
Ag 0.421 0.969 0.052
Ag 0.387 0.963 0.720
Ag 0.392 0.962 0.382
Ag 0.670 0.033 0.615
Au 0.096 0.621 0.213
Au 0.099 0.910 0.827
Au 0.104 0.915 0.136
Au 0.105 0.907 0.472
O 0.682 0.664 0.827
O 0.251 0.520 0.710
O 0.601 0.172 0.485
O 0.946 0.722 0.732
O 0.308 0.306 0.486
O 0.048 0.271 0.597
O 0.502 0.376 0.704
O 0.752 0.446 0.601
O 0.505 0.597 0.612
O 0.267 0.089 0.580
O 0.705 0.883 0.734
O 0.401 0.797 0.827
O 0.690 0.669 0.160
O 0.243 0.542 0.076
O 0.598 0.178 0.819
O 0.937 0.737 0.039
O 0.296 0.316 0.823
O 0.054 0.284 0.950
O 0.495 0.385 0.039
O 0.741 0.456 0.932
O 0.485 0.602 0.945
O 0.265 0.092 0.913
O 0.692 0.886 0.069
O 0.420 0.807 0.172
O 0.712 0.663 0.497
O 0.260 0.524 0.391
O 0.606 0.182 0.148
O 0.957 0.714 0.358
O 0.312 0.315 0.158
O 0.055 0.273 0.273
O 0.512 0.379 0.374
O 0.750 0.457 0.260
O 0.507 0.604 0.283
O 0.276 0.090 0.238
O 0.715 0.876 0.409
O 0.417 0.799 0.505
K has 8 or 9 O at 2.64–2.98 Å; Tl has 6 O at 2.64–3.04 Å; V has 4 or 5 O at 1.62–2.19 Å (uncounted ones from 2.19); Ag has 4 to 6 O at 2.26–2.51 Å; Au has 2 O at 1.98–2.09 Å.
By those neighbours, the K polyhedra share faces with one another and form isolated groups; the Tl polyhedra share faces with one another and form isolated groups; the V polyhedra share corners and edges with one another and form chains; the Ag polyhedra share corners and edges with one another and form chains; the Au polyhedra share corners with one another and form isolated groups. All the bonds between cations and anions together form a three-dimensional network.

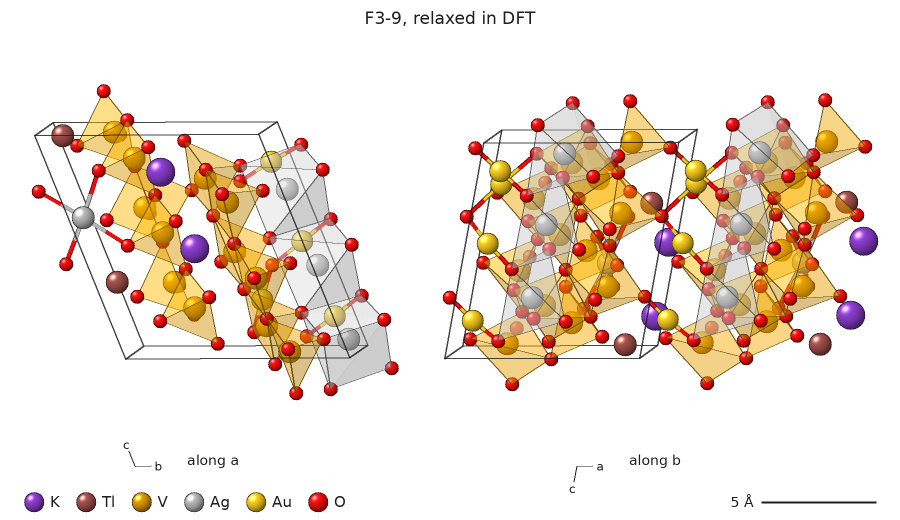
F3-9, relaxed in DFT, seen along a (left) and along b (right), with its conventional cell outlined. Polyhedra are drawn round V and Ag where four to nine neighbours enclose it, and the bonds of K and Tl are left out.

Volume 13.46 Å³/atom. Energy +4.9 meV/atom above DFT's lowest, where the learned potential had +5.1 above its own lowest of these.
On the final k-mesh, 3×3×3, the largest force is 0.021 eV/Å.
The gap is 1.55 eV, and direct.
The valence top lies at k = (0.000, 0.333, 0.000) in the calculated cell's axes, and is 51% Au d, 26% O p, 8% V d, 8% Au s and 5% Ag d. Its inverse masses along x, y and z are 0.25, 0.06 and 0.16 per electron mass.
The conduction bottom lies at k = (0.000, 0.333, 0.000) in the calculated cell's axes, and is 80% V d and 14% O p. Its inverse masses along x, y and z are 0.12, 0.10 and 0.25 per electron mass.
The relaxation and the bands in r²SCAN+rVV10 took 9762 s on 60 CPU cores (Intel(R) Xeon(R) Processor).
In our DFT code, on that code's own k-mesh, r²SCAN without rVV10 gives a gap of 1.53 eV and the hybrid with 17.1% exact exchange 2.70 eV. That share is 1/ε∞, with ε∞ = 5.85 from r²SCAN's linear response for F1-3, since this one's own ε∞ wasn't calculated. Adding the shift gives 2.73 eV.
The density of states per eV and atom, smeared by 0.1 eV, against the energy in eV from the valence top. An orbital's share counts only what lies in the atoms' spheres. Energies with no states are left out. Columns: total, O p, V d, Ag d, Au d.
-6.8: 0.11 0.05 0.01 0.00 0.02
-6.6: 0.46 0.22 0.04 0.00 0.08
-6.4: 0.31 0.16 0.04 0.00 0.03
-6.2: 0.25 0.13 0.04 0.00 0.00
-6.0: 0.47 0.23 0.08 0.00 0.01
-5.8: 0.64 0.31 0.10 0.00 0.01
-5.6: 0.71 0.33 0.11 0.01 0.03
-5.4: 0.78 0.37 0.11 0.01 0.04
-5.2: 0.75 0.36 0.11 0.02 0.04
-5.0: 0.77 0.37 0.11 0.03 0.04
-4.8: 0.77 0.37 0.10 0.04 0.04
-4.6: 0.82 0.39 0.10 0.05 0.05
-4.4: 0.81 0.40 0.10 0.04 0.04
-4.2: 0.88 0.44 0.11 0.04 0.04
-4.0: 0.87 0.45 0.11 0.04 0.03
-3.8: 0.82 0.44 0.11 0.03 0.03
-3.6: 0.84 0.44 0.10 0.03 0.04
-3.4: 0.86 0.44 0.09 0.04 0.06
-3.2: 0.85 0.42 0.07 0.06 0.08
-3.0: 0.85 0.40 0.06 0.08 0.10
-2.8: 0.86 0.39 0.05 0.08 0.13
-2.6: 0.95 0.44 0.05 0.10 0.14
-2.4: 0.97 0.45 0.05 0.11 0.15
-2.2: 0.93 0.38 0.04 0.15 0.17
-2.0: 1.10 0.42 0.04 0.24 0.18
-1.8: 1.16 0.42 0.04 0.29 0.20
-1.6: 1.04 0.38 0.04 0.24 0.19
-1.4: 1.04 0.36 0.04 0.25 0.21
-1.2: 0.85 0.29 0.03 0.21 0.18
-1.0: 0.56 0.18 0.02 0.12 0.13
-0.8: 0.46 0.14 0.03 0.11 0.10
-0.6: 0.69 0.19 0.05 0.24 0.09
-0.4: 0.46 0.13 0.03 0.17 0.06
-0.2: 0.17 0.04 0.01 0.03 0.06
0.0: 0.13 0.03 0.01 0.00 0.06
0.2: 0.01 0.00 0.00 0.00 0.00
1.4: 0.02 0.00 0.02 0.00 0.00
1.6: 0.17 0.02 0.12 0.00 0.00
1.8: 0.42 0.06 0.28 0.00 0.01
2.0: 0.65 0.09 0.44 0.01 0.01
2.2: 0.75 0.10 0.50 0.01 0.01
2.4: 0.66 0.10 0.43 0.01 0.01
2.6: 0.87 0.15 0.57 0.01 0.01
2.8: 0.97 0.17 0.64 0.01 0.01
3.0: 0.78 0.14 0.51 0.00 0.00
3.2: 0.43 0.08 0.28 0.00 0.00
3.4: 0.23 0.04 0.12 0.00 0.01
3.6: 0.22 0.04 0.11 0.00 0.01
3.8: 0.24 0.04 0.11 0.00 0.01
4.0: 0.23 0.04 0.09 0.00 0.01
4.2: 0.31 0.05 0.12 0.00 0.01
4.4: 0.39 0.07 0.18 0.00 0.01
4.6: 0.51 0.09 0.26 0.00 0.01
4.8: 0.55 0.11 0.27 0.00 0.01
5.0: 0.61 0.13 0.30 0.00 0.01
5.2: 0.56 0.13 0.27 0.00 0.01
5.4: 0.51 0.13 0.24 0.00 0.01
5.6: 0.50 0.13 0.23 0.00 0.01
5.8: 0.42 0.11 0.17 0.00 0.01
6.0: 0.28 0.07 0.09 0.00 0.01
6.2: 0.20 0.05 0.05 0.00 0.01
6.4: 0.18 0.04 0.03 0.00 0.00
6.6: 0.18 0.04 0.02 0.00 0.01
6.8: 0.15 0.03 0.01 0.00 0.01

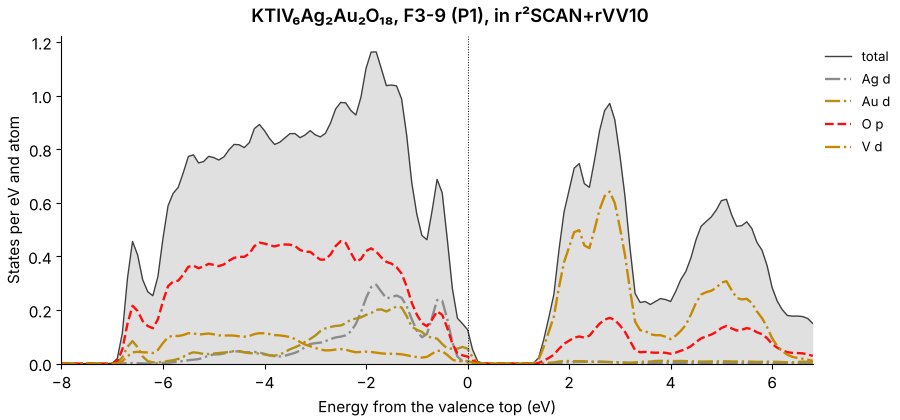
Density of states of F3-9, smeared by 0.1 eV. The gap on the k-mesh is 1.55 eV. The valence top has most weight on Au d, and the conduction bottom on V d. No bands along a path were calculated for this cell of 60 atoms.

F4-1, an ordered state, has 60 atoms in the cell that was calculated.
Relaxed:
P1; a 6.226, b 9.787, c 15.477, α 80.4, β 80.1, γ 74.6
K 0.167 0.085 0.057
K 0.796 0.904 0.942
Tl 0.723 0.540 0.351
Tl 0.231 0.439 0.647
V 0.355 0.766 0.503
V 0.744 0.647 0.799
V 0.578 0.749 0.139
V 0.744 0.258 0.209
V 0.141 0.200 0.502
V 0.862 0.295 0.853
V 0.867 0.732 0.501
V 0.218 0.725 0.795
V 0.100 0.693 0.150
V 0.215 0.349 0.203
V 0.660 0.194 0.466
V 0.386 0.241 0.862
Ag 0.982 0.495 0.001
Ag 0.258 0.532 0.392
Ag 0.699 0.413 0.629
Ag 0.479 0.496 0.001
Au 0.093 0.065 0.707
Au 0.884 0.917 0.293
Au 0.659 0.998 0.668
Au 0.329 0.989 0.318
O 0.875 0.168 0.935
O 0.532 0.919 0.108
O 0.228 0.029 0.500
O 0.585 0.805 0.542
O 0.656 0.666 0.049
O 0.393 0.800 0.391
O 0.814 0.697 0.202
O 0.697 0.815 0.748
O 0.989 0.651 0.851
O 0.822 0.539 0.722
O 0.434 0.590 0.512
O 0.683 0.278 0.315
O 0.059 0.234 0.612
O 0.837 0.083 0.197
O 0.147 0.293 0.802
O 0.360 0.285 0.454
O 0.784 0.449 0.900
O 0.964 0.341 0.155
O 0.430 0.071 0.895
O 0.085 0.818 0.068
O 0.732 0.036 0.439
O 0.056 0.800 0.542
O 0.178 0.536 0.105
O 0.917 0.745 0.387
O 0.332 0.698 0.204
O 0.132 0.903 0.803
O 0.457 0.650 0.852
O 0.281 0.692 0.693
O 0.924 0.556 0.529
O 0.140 0.455 0.282
O 0.628 0.174 0.579
O 0.263 0.181 0.252
O 0.633 0.291 0.796
O 0.903 0.274 0.447
O 0.310 0.324 0.953
O 0.509 0.341 0.153
K has 7 O at 2.57–3.02 Å; Tl has 6 or 7 O at 2.60–2.90 Å; V has 4 or 5 O at 1.59–2.16 Å, not counting any longer bonds; Ag has 5 or 6 O at 2.24–2.74 Å; Au has 2 O at 1.96–2.03 Å.
By those neighbours, the K polyhedra share edges with one another and form chains; the Tl polyhedra share corners with one another and form isolated groups; the V polyhedra share corners with one another and form chains; the Ag polyhedra share corners and edges with one another and form chains; no two Au share an anion. All the bonds between cations and anions together form a three-dimensional network.
Volume 14.81 Å³/atom. Energy +52.2 meV/atom above DFT's lowest, where the learned potential had +48.4 above its own lowest of these.
On the final k-mesh, 4×3×2, the largest force is 0.034 eV/Å.
The gap is 1.26 eV, and direct to within 0.005 eV.
The valence top lies at k = (0.000, 0.333, 0.000) in the calculated cell's axes, and is 67% Au d, 16% O p, 10% Au s and 4% V d. Its inverse masses along x, y and z are 1.43, 0.02 and 0.01 per electron mass.
The conduction bottom lies at k = (0.000, 0.000, 0.000) in the calculated cell's axes, and is 80% V d and 10% O p. Its inverse masses along x, y and z are -0.02, 0.01 and 0.02 per electron mass.
The relaxation and the bands in r²SCAN+rVV10 took 11636 s on 60 CPU cores (Intel(R) Xeon(R) Processor).
In our DFT code, on that code's own k-mesh, r²SCAN without rVV10 gives a gap of 1.24 eV and the hybrid with 17.1% exact exchange 2.33 eV. That share is 1/ε∞, with ε∞ = 5.85 from r²SCAN's linear response for F1-3, since this one's own ε∞ wasn't calculated. Adding the shift gives 2.35 eV.

F4-33, an ordered state, assigned to no polymorph, has 60 atoms in the cell that was calculated.
Relaxed:
P1; a 6.461, b 8.153, c 16.414, α 94.4, β 94.2, γ 90.3
K 0.916 0.008 0.326
K 0.451 0.932 0.051
Tl 0.477 0.562 0.641
Tl 0.411 0.447 0.996
V 0.708 0.256 0.494
V 0.756 0.314 0.811
V 0.643 0.246 0.187
V 0.637 0.671 0.215
V 0.196 0.751 0.475
V 0.750 0.734 0.861
V 0.202 0.266 0.491
V 0.237 0.347 0.791
V 0.125 0.297 0.150
V 0.139 0.721 0.196
V 0.696 0.774 0.477
V 0.250 0.774 0.837
Ag 0.421 0.463 0.344
Ag 0.941 0.450 0.348
Ag 0.983 0.564 0.642
Ag 0.415 0.024 0.332
Au 0.215 0.004 0.648
Au 0.947 0.028 0.000
Au 0.736 0.964 0.675
Au 0.918 0.518 0.010
O 0.737 0.879 0.940
O 0.598 0.062 0.217
O 0.216 0.928 0.436
O 0.454 0.206 0.530
O 0.627 0.233 0.087
O 0.679 0.275 0.393
O 0.353 0.312 0.208
O 0.735 0.117 0.774
O 0.480 0.332 0.843
O 0.767 0.418 0.731
O 0.744 0.446 0.535
O 0.687 0.469 0.237
O 0.198 0.793 0.578
O 0.615 0.769 0.304
O 0.525 0.735 0.800
O 0.930 0.689 0.438
O 0.770 0.537 0.900
O 0.406 0.679 0.153
O 0.269 0.972 0.844
O 0.156 0.172 0.065
O 0.670 0.962 0.451
O 0.966 0.176 0.518
O 0.070 0.497 0.120
O 0.199 0.255 0.388
O 0.937 0.237 0.211
O 0.228 0.230 0.703
O 0.034 0.308 0.852
O 0.210 0.544 0.763
O 0.180 0.466 0.519
O 0.151 0.643 0.286
O 0.737 0.794 0.581
O 0.186 0.919 0.215
O 0.956 0.766 0.805
O 0.451 0.667 0.453
O 0.270 0.717 0.931
O 0.851 0.745 0.169
K has 6 or 8 O at 2.67–2.94 Å; Tl has 7 O at 2.63–3.12 Å; V has 4 or 5 O at 1.61–2.16 Å (uncounted ones from 2.24); Ag has 6 or 7 O at 2.33–2.74 Å; Au has 2 O at 1.97–2.02 Å.
By those neighbours, the K polyhedra share corners with one another and form isolated groups; no two Tl share an anion; the V polyhedra share corners with one another and form chains; the Ag polyhedra share corners and edges with one another and form isolated groups and chains; no two Au share an anion. All the bonds between cations and anions together form a three-dimensional network.
Volume 14.33 Å³/atom. Energy +53.6 meV/atom above DFT's lowest, where the learned potential had +48.6 above its own lowest of these.
On the final k-mesh, 4×3×2, the largest force is 0.036 eV/Å.
The gap is 1.32 eV, and the smallest direct one 1.32 eV.
The valence top lies at k = (0.000, 0.333, 0.000) in the calculated cell's axes, and is 66% Au d, 15% O p, 9% Au s and 6% V d. Its inverse masses along x, y and z are 1.82, 0.02 and 0.01 per electron mass.
The conduction bottom lies at k = (0.000, 0.000, 0.000) in the calculated cell's axes, and is 78% V d, 14% O p and 3% Ag d. Its inverse masses along x, y and z are 1.13, 0.06 and 0.01 per electron mass.
The relaxation and the bands in r²SCAN+rVV10 took 10120 s on 60 CPU cores (Intel(R) Xeon(R) Processor).
In our DFT code, on that code's own k-mesh, r²SCAN without rVV10 gives a gap of 1.30 eV and the hybrid with 17.1% exact exchange 2.36 eV. That share is 1/ε∞, with ε∞ = 5.85 from r²SCAN's linear response for F1-3, since this one's own ε∞ wasn't calculated. Adding the shift gives 2.38 eV.

S1029, an ordered state of polymorph S1018, has 60 atoms in the cell that was calculated.
Relaxed:
P1; a 6.754, b 9.278, c 14.496, α 91.4, β 90.6, γ 97.3
K 0.779 0.203 0.810
K 0.117 0.764 0.205
Tl 0.474 0.101 0.204
Tl 0.529 0.601 0.319
V 0.992 0.596 0.431
V 0.919 0.392 0.598
V 0.985 0.094 0.083
V 0.906 0.878 0.913
V 0.354 0.910 0.424
V 0.325 0.681 0.577
V 0.347 0.416 0.081
V 0.259 0.200 0.919
V 0.630 0.274 0.442
V 0.619 0.040 0.586
V 0.636 0.766 0.077
V 0.580 0.539 0.918
Ag 0.114 0.545 0.807
Ag 0.408 0.867 0.815
Ag 0.842 0.401 0.210
Ag 0.712 0.689 0.721
Au 0.967 0.483 0.005
Au 0.040 0.864 0.649
Au 0.953 0.116 0.368
Au 0.282 0.158 0.662
O 0.735 0.696 0.168
O 0.095 0.789 0.886
O 0.707 0.725 0.948
O 0.218 0.226 0.054
O 0.838 0.717 0.428
O 0.108 0.540 0.552
O 0.171 0.286 0.833
O 0.019 0.536 0.324
O 0.816 0.202 0.106
O 0.074 0.278 0.632
O 0.850 0.473 0.692
O 0.816 0.435 0.476
O 0.070 0.041 0.181
O 0.418 0.091 0.883
O 0.029 0.067 0.942
O 0.468 0.591 0.034
O 0.151 0.989 0.404
O 0.464 0.866 0.547
O 0.459 0.570 0.823
O 0.455 0.878 0.325
O 0.137 0.489 0.119
O 0.507 0.590 0.598
O 0.243 0.737 0.686
O 0.245 0.716 0.449
O 0.489 0.396 0.170
O 0.800 0.471 0.889
O 0.449 0.364 0.961
O 0.843 0.913 0.045
O 0.431 0.344 0.418
O 0.700 0.242 0.572
O 0.780 0.904 0.815
O 0.739 0.238 0.337
O 0.454 0.856 0.109
O 0.837 0.982 0.605
O 0.513 0.053 0.692
O 0.528 0.077 0.464
K has 6 or 7 O at 2.63–3.05 Å; Tl has 6 or 7 O at 2.61–3.11 Å; V has 5 O at 1.60–2.08 Å, not counting any longer bonds; Ag has 4 to 6 O at 2.27–2.61 Å; Au has 2 O at 1.95–2.00 Å.
By those neighbours, no two K share an anion; the Tl polyhedra share corners with one another and form chains; the V polyhedra share corners and edges with one another and form chains; the Ag polyhedra share corners and edges with one another and form isolated groups and chains; no two Au share an anion. All the bonds between cations and anions together form a three-dimensional network.
Volume 15.01 Å³/atom. Energy +32.9 meV/atom above DFT's lowest, where the learned potential had +21.9 above its own lowest of these.
On the final k-mesh, 4×3×2, the largest force is 0.029 eV/Å.
The gap is 1.69 eV, and the smallest direct one 1.71 eV.
The valence top lies at k = (0.500, 0.000, 0.500) in the calculated cell's axes, and is 36% Au d, 26% Ag d, 24% O p, 8% Au s and 4% V d. Its inverse masses along x, y and z are 0.51, 0.23 and 0.02 per electron mass.
The conduction bottom lies at k = (0.500, 0.333, 0.000) in the calculated cell's axes, and is 85% V d and 10% O p. Its inverse masses along x, y and z are 0.34, 0.02 and 0.01 per electron mass.
The relaxation and the bands in r²SCAN+rVV10 took 221.97 CPU core-hours.
In our DFT code, on that code's own k-mesh, r²SCAN without rVV10 gives a gap of 1.75 eV and the hybrid with 17.1% exact exchange 3.00 eV. That share is 1/ε∞, with ε∞ = 5.85 from r²SCAN's linear response for F1-3, since this one's own ε∞ wasn't calculated. Adding the shift gives 2.94 eV.

S103, an ordered state, has 60 atoms in the cell that was calculated.
Relaxed:
P1; a 8.839, b 9.784, c 10.685, α 111.0, β 102.1, γ 96.0
K 0.004 0.503 0.825
K 0.828 0.131 0.346
Tl 0.023 0.533 0.502
Tl 0.000 0.506 0.159
V 0.571 0.367 0.542
V 0.258 0.289 0.629
V 0.452 0.641 0.779
V 0.751 0.720 0.689
V 0.569 0.361 0.873
V 0.264 0.289 0.964
V 0.450 0.636 0.110
V 0.750 0.730 0.027
V 0.570 0.363 0.210
V 0.253 0.287 0.297
V 0.450 0.635 0.442
V 0.745 0.735 0.359
Ag 0.667 0.053 0.963
Ag 0.386 0.967 0.051
Ag 0.393 0.965 0.703
Ag 0.426 0.977 0.388
Au 0.892 0.098 0.825
Au 0.124 0.911 0.815
Au 0.115 0.917 0.156
Au 0.114 0.923 0.478
O 0.701 0.685 0.836
O 0.270 0.538 0.717
O 0.603 0.198 0.487
O 0.952 0.731 0.731
O 0.319 0.328 0.486
O 0.068 0.279 0.591
O 0.511 0.392 0.707
O 0.751 0.478 0.609
O 0.511 0.619 0.615
O 0.284 0.104 0.569
O 0.737 0.904 0.745
O 0.432 0.818 0.835
O 0.700 0.681 0.167
O 0.268 0.531 0.042
O 0.588 0.185 0.825
O 0.951 0.733 0.060
O 0.317 0.323 0.817
O 0.064 0.277 0.916
O 0.505 0.388 0.040
O 0.751 0.461 0.938
O 0.514 0.617 0.948
O 0.284 0.104 0.905
O 0.733 0.905 0.081
O 0.426 0.810 0.166
O 0.702 0.683 0.502
O 0.269 0.530 0.376
O 0.589 0.185 0.157
O 0.947 0.741 0.392
O 0.307 0.318 0.148
O 0.064 0.271 0.267
O 0.510 0.395 0.374
O 0.753 0.458 0.271
O 0.513 0.614 0.280
O 0.283 0.102 0.246
O 0.720 0.904 0.410
O 0.424 0.809 0.493
K has 6 or 8 O at 2.68–2.88 Å; Tl has 8 O at 2.74–3.00 Å; V has 4 or 5 O at 1.60–2.14 Å (uncounted ones from 2.20); Ag has 5 O at 2.27–2.65 Å (uncounted ones from 2.75); Au has 2 O at 1.97–2.02 Å.
By those neighbours, the K polyhedra share corners with one another and form isolated groups; the Tl polyhedra share faces with one another and form isolated groups; the V polyhedra share corners and edges with one another and form chains; the Ag polyhedra share edges with one another and form chains; no two Au share an anion. All the bonds between cations and anions together form a three-dimensional network.
Volume 13.79 Å³/atom. Energy +9.3 meV/atom above DFT's lowest, where the learned potential had +8.3 above its own lowest of these.
On the final k-mesh, 3×3×3, the largest force is 0.024 eV/Å.
The gap is 1.17 eV, and the smallest direct one 1.19 eV.
The valence top lies at k = (0.333, 0.000, 0.333) in the calculated cell's axes, and is 53% Au d, 21% O p, 11% Au s, 10% Ag d and 3% V d. Its inverse masses along x, y and z are 0.15, 0.06 and 0.18 per electron mass.
The conduction bottom lies at k = (0.000, 0.333, 0.000) in the calculated cell's axes, and is 76% V d, 8% O p, 6% Au s and 5% Au d. Its inverse masses along x, y and z are 0.06, 0.03 and 0.13 per electron mass.
The relaxation and the bands in r²SCAN+rVV10 took 13496 s on 60 CPU cores (Intel(R) Xeon(R) Processor).
In our DFT code, on that code's own k-mesh, r²SCAN without rVV10 gives a gap of 1.14 eV and the hybrid with 17.1% exact exchange 2.32 eV. That share is 1/ε∞, with ε∞ = 5.85 from r²SCAN's linear response for F1-3, since this one's own ε∞ wasn't calculated. Adding the shift gives 2.35 eV.

S112, an ordered state, has 60 atoms in the cell that was calculated.
Relaxed:
P1; a 8.697, b 10.386, c 10.456, α 61.9, β 86.5, γ 74.3
K 0.017 0.811 0.664
K 0.015 0.145 0.348
Tl 0.038 0.463 0.001
Tl 0.869 0.705 0.131
V 0.462 0.500 0.846
V 0.765 0.578 0.692
V 0.580 0.793 0.843
V 0.260 0.718 0.983
V 0.456 0.838 0.517
V 0.760 0.910 0.360
V 0.578 0.129 0.505
V 0.270 0.053 0.659
V 0.452 0.169 0.179
V 0.771 0.239 0.030
V 0.575 0.460 0.171
V 0.266 0.390 0.330
Ag 0.177 0.078 0.989
Ag 0.492 0.814 0.184
Ag 0.529 0.145 0.842
Ag 0.509 0.485 0.508
Au 0.113 0.827 0.238
Au 0.914 0.120 0.785
Au 0.131 0.352 0.724
Au 0.906 0.444 0.459
O 0.329 0.862 0.821
O 0.764 0.705 0.821
O 0.437 0.416 0.753
O 0.070 0.769 0.935
O 0.716 0.437 0.868
O 0.970 0.537 0.715
O 0.524 0.671 0.704
O 0.277 0.593 0.862
O 0.514 0.623 0.984
O 0.750 0.493 0.591
O 0.265 0.806 0.092
O 0.606 0.875 0.939
O 0.324 0.187 0.487
O 0.761 0.045 0.478
O 0.425 0.752 0.429
O 0.068 0.085 0.645
O 0.714 0.777 0.542
O 0.966 0.869 0.374
O 0.515 0.007 0.370
O 0.273 0.924 0.545
O 0.521 0.959 0.654
O 0.719 0.827 0.271
O 0.283 0.153 0.751
O 0.604 0.217 0.594
O 0.300 0.525 0.145
O 0.759 0.376 0.152
O 0.424 0.086 0.084
O 0.062 0.404 0.325
O 0.708 0.108 0.200
O 0.965 0.202 0.063
O 0.515 0.339 0.035
O 0.270 0.249 0.205
O 0.508 0.296 0.316
O 0.766 0.147 0.930
O 0.282 0.480 0.418
O 0.596 0.549 0.262
K has 8 or 9 O at 2.71–3.17 Å; Tl has 4 or 9 O at 2.46–3.17 Å (uncounted ones from 3.12); V has 4 to 6 O at 1.62–2.17 Å (uncounted ones from 2.20); Ag has 4 or 6 O at 2.27–2.54 Å; Au has 2 O at 1.98–2.03 Å.
By those neighbours, the K polyhedra share faces with one another and form isolated groups; the Tl polyhedra share edges with one another and form isolated groups; the V polyhedra share corners and edges with one another and form chains; the Ag polyhedra share edges with one another and form chains; no two Au share an anion. All the bonds between cations and anions together form a three-dimensional network.
Volume 13.32 Å³/atom. Energy +6.2 meV/atom above DFT's lowest, where the learned potential had +8.5 above its own lowest of these.
On the final k-mesh, 3×3×3, the largest force is 0.035 eV/Å.
The gap is 1.29 eV, and direct to within 0.005 eV.
The valence top lies at k = (0.333, 0.333, 0.333) in the calculated cell's axes, and is 36% Ag d, 29% O p, 19% Au d, 7% V d and 5% Au s. Its inverse masses along x, y and z are 0.24, 0.10 and 0.13 per electron mass.
The conduction bottom lies at k = (0.333, 0.333, 0.000) in the calculated cell's axes, and is 75% V d, 10% O p, 5% Au d and 4% Au s. Its inverse masses along x, y and z are 0.15, 0.23 and 0.05 per electron mass.
The relaxation and the bands in r²SCAN+rVV10 took 9070 s on 60 CPU cores (AMD EPYC).
In our DFT code, on that code's own k-mesh, r²SCAN without rVV10 gives a gap of 1.30 eV and the hybrid with 17.1% exact exchange 2.46 eV. That share is 1/ε∞, with ε∞ = 5.85 from r²SCAN's linear response for F1-3, since this one's own ε∞ wasn't calculated. Adding the shift gives 2.46 eV.

S123, an ordered state, has 60 atoms in the cell that was calculated.
Relaxed:
P1; a 8.702, b 10.340, c 10.477, α 61.9, β 74.5, γ 86.5
K 0.006 0.988 0.510
K 0.010 0.319 0.166
Tl 0.003 0.655 0.841
Tl 0.853 0.330 0.600
V 0.564 0.159 0.485
V 0.253 0.309 0.405
V 0.447 0.160 0.198
V 0.754 0.007 0.276
V 0.569 0.494 0.152
V 0.251 0.642 0.078
V 0.446 0.494 0.866
V 0.749 0.335 0.945
V 0.566 0.826 0.817
V 0.251 0.977 0.744
V 0.440 0.830 0.533
V 0.748 0.673 0.605
Ag 0.501 0.822 0.179
Ag 0.851 0.664 0.263
Ag 0.492 0.152 0.852
Ag 0.482 0.490 0.518
Au 0.112 0.887 0.202
Au 0.893 0.937 0.980
Au 0.112 0.225 0.859
Au 0.105 0.560 0.523
O 0.706 0.184 0.144
O 0.264 0.184 0.277
O 0.584 0.255 0.571
O 0.957 0.022 0.246
O 0.304 0.137 0.546
O 0.063 0.281 0.423
O 0.504 0.303 0.316
O 0.749 0.134 0.407
O 0.507 0.019 0.368
O 0.254 0.415 0.492
O 0.745 0.914 0.178
O 0.425 0.062 0.117
O 0.703 0.514 0.798
O 0.263 0.519 0.951
O 0.602 0.588 0.235
O 0.955 0.357 0.902
O 0.317 0.473 0.210
O 0.056 0.607 0.123
O 0.508 0.638 0.982
O 0.749 0.466 0.068
O 0.509 0.350 0.034
O 0.264 0.750 0.161
O 0.719 0.227 0.876
O 0.419 0.399 0.784
O 0.696 0.851 0.468
O 0.257 0.857 0.616
O 0.593 0.921 0.899
O 0.952 0.697 0.565
O 0.306 0.804 0.880
O 0.047 0.950 0.791
O 0.499 0.971 0.650
O 0.748 0.804 0.728
O 0.504 0.684 0.700
O 0.264 0.083 0.826
O 0.724 0.583 0.512
O 0.413 0.737 0.448
K has 8 or 9 O at 2.70–3.17 Å; Tl has 4 or 9 O at 2.44–3.30 Å (uncounted ones from 3.35); V has 4 or 5 O at 1.64–2.18 Å (uncounted ones from 2.20); Ag has 4 or 6 O at 2.23–2.56 Å; Au has 2 O at 1.98–2.04 Å.
By those neighbours, the K polyhedra share faces with one another and form isolated groups; no two Tl share an anion; the V polyhedra share corners and edges with one another and form chains; the Ag polyhedra share edges with one another and form chains; no two Au share an anion. All the bonds between cations and anions together form a three-dimensional network.
Volume 13.32 Å³/atom. Energy +5.5 meV/atom above DFT's lowest, where the learned potential had +8.9 above its own lowest of these.
On the final k-mesh, 3×3×3, the largest force is 0.021 eV/Å.
The gap is 1.27 eV, and the smallest direct one 1.27 eV.
The valence top lies at k = (0.333, 0.333, 0.000) in the calculated cell's axes, and is 35% Ag d, 29% O p, 22% Au d, 6% V d and 5% Au s. Its inverse masses along x, y and z are 0.41, 0.10 and 0.16 per electron mass.
The conduction bottom lies at k = (0.333, 0.333, 0.333) in the calculated cell's axes, and is 73% V d, 10% O p, 6% Au d and 4% Au s. Its inverse masses along x, y and z are 0.12, 0.09 and 0.28 per electron mass.
The relaxation and the bands in r²SCAN+rVV10 took 11099 s on 60 CPU cores (Intel(R) Xeon(R) Processor).
In our DFT code, on that code's own k-mesh, r²SCAN without rVV10 gives a gap of 1.27 eV and the hybrid with 17.1% exact exchange 2.45 eV. That share is 1/ε∞, with ε∞ = 5.85 from r²SCAN's linear response for F1-3, since this one's own ε∞ wasn't calculated. Adding the shift gives 2.45 eV.

S125, an ordered state, has 60 atoms in the cell that was calculated.
Relaxed:
P1; a 8.513, b 9.860, c 10.688, α 112.2, β 98.6, γ 94.3
K 0.013 0.521 0.835
K 0.006 0.496 0.168
Tl 0.850 0.090 0.683
Tl 0.828 0.072 0.310
V 0.569 0.357 0.539
V 0.257 0.283 0.644
V 0.451 0.627 0.785
V 0.760 0.715 0.687
V 0.578 0.355 0.877
V 0.253 0.275 0.970
V 0.436 0.633 0.116
V 0.744 0.713 0.019
V 0.563 0.360 0.206
V 0.258 0.290 0.314
V 0.451 0.650 0.463
V 0.738 0.723 0.351
Ag 0.653 0.035 0.947
Ag 0.374 0.966 0.051
Ag 0.346 0.955 0.720
Ag 0.421 0.971 0.390
Au 0.115 0.661 0.569
Au 0.914 0.390 0.448
Au 0.099 0.920 0.171
Au 0.108 0.920 0.469
O 0.717 0.664 0.831
O 0.273 0.522 0.728
O 0.601 0.185 0.474
O 0.962 0.727 0.701
O 0.321 0.321 0.500
O 0.064 0.277 0.623
O 0.529 0.383 0.709
O 0.761 0.456 0.583
O 0.519 0.610 0.622
O 0.281 0.093 0.576
O 0.729 0.889 0.756
O 0.410 0.800 0.841
O 0.685 0.670 0.162
O 0.256 0.532 0.053
O 0.609 0.181 0.824
O 0.949 0.732 0.070
O 0.321 0.312 0.824
O 0.059 0.268 0.932
O 0.504 0.383 0.042
O 0.759 0.455 0.939
O 0.509 0.603 0.949
O 0.287 0.098 0.921
O 0.701 0.884 0.066
O 0.406 0.808 0.166
O 0.703 0.681 0.499
O 0.255 0.571 0.426
O 0.600 0.186 0.154
O 0.942 0.743 0.367
O 0.299 0.324 0.165
O 0.064 0.310 0.313
O 0.494 0.391 0.375
O 0.740 0.464 0.264
O 0.490 0.617 0.289
O 0.265 0.103 0.252
O 0.696 0.893 0.403
O 0.440 0.828 0.527
K has 9 O at 2.64–3.11 Å; Tl has 5 O at 2.57–2.96 Å; V has 4 or 5 O at 1.62–2.18 Å (uncounted ones from 2.20); Ag has 4 to 6 O at 2.23–2.59 Å; Au has 2 O at 1.99–2.05 Å.
By those neighbours, the K polyhedra share faces with one another and form isolated groups; the Tl polyhedra share corners with one another and form isolated groups; the V polyhedra share corners and edges with one another and form chains; the Ag polyhedra share corners and edges with one another and form chains; no two Au share an anion. All the bonds between cations and anions together form a three-dimensional network.
Volume 13.55 Å³/atom. Energy +6.2 meV/atom above DFT's lowest, where the learned potential had +9.0 above its own lowest of these.
On the final k-mesh, 3×3×3, the largest force is 0.027 eV/Å.
The gap is 1.40 eV, and the smallest direct one 1.47 eV.
The valence top lies at k = (0.000, 0.000, 0.000) in the calculated cell's axes, and is 50% Au d, 20% O p, 10% V d, 6% Ag d and 5% Tl s. Its inverse masses along x, y and z are 0.23, 0.15 and 0.18 per electron mass.
The conduction bottom lies at k = (-0.333, -0.333, 0.333) in the calculated cell's axes, and is 79% V d, 12% O p and 3% Au d. Its inverse masses along x, y and z are 0.36, 0.19 and 0.16 per electron mass.
The relaxation and the bands in r²SCAN+rVV10 took 6740 s on 60 CPU cores (Intel(R) Xeon(R) Processor).
In our DFT code, on that code's own k-mesh, r²SCAN without rVV10 gives a gap of 1.41 eV and the hybrid with 17.1% exact exchange 2.49 eV. That share is 1/ε∞, with ε∞ = 5.85 from r²SCAN's linear response for F1-3, since this one's own ε∞ wasn't calculated. Adding the shift gives 2.48 eV.

S1496, an ordered state, has 60 atoms in the cell that was calculated.
Relaxed:
P1; a 6.770, b 9.222, c 14.611, α 93.0, β 90.7, γ 97.1
K 0.481 0.108 0.199
K 0.126 0.762 0.212
Tl 0.552 0.606 0.313
Tl 0.788 0.200 0.807
V 0.980 0.590 0.435
V 0.913 0.386 0.594
V 0.996 0.100 0.080
V 0.909 0.879 0.910
V 0.332 0.909 0.425
V 0.319 0.680 0.574
V 0.361 0.420 0.079
V 0.278 0.194 0.918
V 0.596 0.273 0.449
V 0.603 0.038 0.587
V 0.636 0.781 0.076
V 0.592 0.540 0.919
Ag 0.126 0.542 0.802
Ag 0.410 0.856 0.812
Ag 0.254 0.148 0.684
Ag 0.715 0.682 0.717
Au 0.989 0.494 0.997
Au 0.027 0.867 0.640
Au 0.903 0.087 0.370
Au 0.911 0.369 0.227
O 0.745 0.739 0.169
O 0.100 0.790 0.887
O 0.719 0.729 0.948
O 0.226 0.231 0.050
O 0.829 0.710 0.446
O 0.098 0.541 0.550
O 0.201 0.269 0.825
O 0.975 0.532 0.322
O 0.845 0.219 0.122
O 0.070 0.269 0.611
O 0.868 0.471 0.694
O 0.812 0.421 0.473
O 0.093 0.031 0.166
O 0.435 0.078 0.891
O 0.040 0.070 0.940
O 0.503 0.590 0.037
O 0.121 0.969 0.390
O 0.458 0.860 0.542
O 0.463 0.573 0.827
O 0.459 0.887 0.333
O 0.159 0.508 0.110
O 0.497 0.587 0.599
O 0.233 0.744 0.680
O 0.234 0.708 0.444
O 0.481 0.395 0.172
O 0.811 0.476 0.885
O 0.463 0.363 0.958
O 0.819 0.940 0.037
O 0.416 0.362 0.424
O 0.677 0.244 0.578
O 0.790 0.898 0.811
O 0.682 0.204 0.347
O 0.439 0.858 0.102
O 0.830 0.984 0.592
O 0.514 0.038 0.693
O 0.458 0.087 0.480
K has 6 or 7 O at 2.61–3.10 Å (uncounted ones from 3.15); Tl has 7 O at 2.72–3.09 Å; V has 5 O at 1.60–2.08 Å, not counting any longer bonds; Ag has 3 to 6 O at 2.10–2.70 Å; Au has 2 O at 1.97–2.02 Å.
By those neighbours, the K polyhedra share faces with one another and form isolated groups; no two Tl share an anion; the V polyhedra share corners and edges with one another and form chains; the Ag polyhedra share corners, edges and faces with one another and form sheets; no two Au share an anion. All the bonds between cations and anions together form a three-dimensional network.
Volume 15.06 Å³/atom. Energy +37.8 meV/atom above DFT's lowest, where the learned potential had +25.8 above its own lowest of these.
On the final k-mesh, 4×3×2, the largest force is 0.019 eV/Å.
The gap is 1.61 eV, and the smallest direct one 1.65 eV.
The valence top lies at k = (0.000, 0.000, 0.000) in the calculated cell's axes, and is 52% Au d, 25% O p, 10% V d and 8% Au s. Its inverse masses along x, y and z are 0.16, 0.04 and 0.00 per electron mass.
The conduction bottom lies at k = (0.500, 0.333, 0.000) in the calculated cell's axes, and is 84% V d and 11% O p. Its inverse masses along x, y and z are 0.26, -0.06 and 0.04 per electron mass.
The relaxation and the bands in r²SCAN+rVV10 took 131.35 CPU core-hours.
In our DFT code, on that code's own k-mesh, r²SCAN without rVV10 gives a gap of 1.61 eV and the hybrid with 17.1% exact exchange 2.81 eV. That share is 1/ε∞, with ε∞ = 5.85 from r²SCAN's linear response for F1-3, since this one's own ε∞ wasn't calculated. Adding the shift gives 2.80 eV.

S185, an ordered state, has 60 atoms in the cell that was calculated.
Relaxed:
P1; a 8.449, b 10.068, c 10.573, α 114.0, β 103.2, γ 92.8
K 0.023 0.532 0.517
K 0.001 0.506 0.162
Tl 0.866 0.094 0.683
Tl 0.862 0.104 0.332
V 0.606 0.366 0.548
V 0.242 0.292 0.623
V 0.442 0.630 0.785
V 0.759 0.734 0.721
V 0.582 0.357 0.867
V 0.268 0.287 0.956
V 0.448 0.629 0.119
V 0.755 0.715 0.041
V 0.584 0.358 0.212
V 0.242 0.280 0.280
V 0.438 0.629 0.451
V 0.751 0.722 0.375
Ag 0.443 0.974 0.734
Ag 0.012 0.505 0.840
Ag 0.441 0.975 0.072
Ag 0.444 0.983 0.408
Au 0.126 0.924 0.830
Au 0.888 0.077 0.999
Au 0.125 0.918 0.159
Au 0.115 0.927 0.488
O 0.702 0.674 0.846
O 0.254 0.530 0.724
O 0.642 0.194 0.491
O 0.966 0.740 0.764
O 0.235 0.318 0.460
O 0.048 0.286 0.623
O 0.507 0.385 0.690
O 0.787 0.472 0.625
O 0.505 0.612 0.622
O 0.275 0.109 0.551
O 0.741 0.915 0.806
O 0.414 0.803 0.845
O 0.713 0.661 0.179
O 0.261 0.529 0.044
O 0.617 0.186 0.799
O 0.967 0.732 0.078
O 0.330 0.320 0.814
O 0.069 0.285 0.917
O 0.530 0.381 0.040
O 0.768 0.460 0.927
O 0.513 0.603 0.953
O 0.292 0.102 0.891
O 0.711 0.881 0.101
O 0.419 0.801 0.177
O 0.707 0.696 0.532
O 0.253 0.522 0.371
O 0.624 0.189 0.162
O 0.962 0.742 0.423
O 0.328 0.320 0.148
O 0.040 0.241 0.185
O 0.511 0.383 0.383
O 0.766 0.465 0.296
O 0.512 0.606 0.291
O 0.289 0.104 0.233
O 0.706 0.888 0.417
O 0.403 0.800 0.506
K has 7 or 9 O at 2.58–2.96 Å; Tl has 6 O at 2.54–3.03 Å; V has 4 or 5 O at 1.63–2.18 Å (uncounted ones from 2.19); Ag has 5 to 8 O at 2.26–2.82 Å (uncounted ones from 2.81); Au has 2 O at 1.99–2.08 Å.
By those neighbours, the K polyhedra share faces with one another and form isolated groups; the Tl polyhedra share faces with one another and form isolated groups; the V polyhedra share corners and edges with one another and form chains; the Ag polyhedra share corners and edges with one another and form isolated groups and chains; no two Au share an anion. All the bonds between cations and anions together form a three-dimensional network.
Volume 13.17 Å³/atom. Energy +6.4 meV/atom above DFT's lowest, where the learned potential had +10.0 above its own lowest of these.
On the final k-mesh, 3×3×3, the largest force is 0.015 eV/Å.
The gap is 1.46 eV, and direct.
The valence top lies at k = (0.333, 0.333, 0.000) in the calculated cell's axes, and is 50% Au d, 23% O p, 10% Ag d, 10% Au s and 5% V d. Its inverse masses along x, y and z are 0.08, 0.09 and 0.10 per electron mass.
The conduction bottom lies at k = (0.333, 0.333, 0.000) in the calculated cell's axes, and is 72% V d, 10% O p, 6% Au d and 5% Au s. Its inverse masses along x, y and z are 0.03, 0.07 and 0.19 per electron mass.
The relaxation and the bands in r²SCAN+rVV10 took 223.37 CPU core-hours.
In our DFT code, on that code's own k-mesh, r²SCAN without rVV10 gives a gap of 1.45 eV and the hybrid with 17.1% exact exchange 2.63 eV. That share is 1/ε∞, with ε∞ = 5.85 from r²SCAN's linear response for F1-3, since this one's own ε∞ wasn't calculated. Adding the shift gives 2.65 eV.

S232, an ordered state of polymorph S185, has 60 atoms in the cell that was calculated.
Relaxed:
P1; a 8.537, b 10.036, c 10.582, α 114.0, β 103.3, γ 92.8
K 0.022 0.533 0.510
K 0.022 0.531 0.857
Tl 0.861 0.097 0.685
Tl 0.853 0.104 0.332
V 0.601 0.369 0.548
V 0.240 0.293 0.623
V 0.444 0.629 0.785
V 0.757 0.735 0.722
V 0.575 0.357 0.868
V 0.263 0.292 0.959
V 0.450 0.632 0.123
V 0.752 0.717 0.045
V 0.579 0.355 0.211
V 0.242 0.282 0.281
V 0.434 0.629 0.450
V 0.748 0.728 0.379
Ag 0.438 0.974 0.736
Ag 0.428 0.972 0.069
Ag 0.922 0.420 0.119
Ag 0.441 0.984 0.410
Au 0.122 0.927 0.825
Au 0.887 0.078 0.003
Au 0.120 0.924 0.174
Au 0.113 0.929 0.488
O 0.708 0.672 0.849
O 0.257 0.530 0.718
O 0.635 0.195 0.490
O 0.963 0.744 0.760
O 0.241 0.320 0.461
O 0.047 0.284 0.616
O 0.509 0.389 0.695
O 0.780 0.472 0.615
O 0.508 0.613 0.623
O 0.274 0.110 0.553
O 0.739 0.917 0.810
O 0.417 0.803 0.845
O 0.702 0.664 0.182
O 0.269 0.525 0.053
O 0.609 0.187 0.798
O 0.960 0.740 0.097
O 0.324 0.325 0.816
O 0.065 0.290 0.925
O 0.525 0.378 0.039
O 0.763 0.462 0.942
O 0.509 0.604 0.954
O 0.286 0.105 0.889
O 0.703 0.883 0.101
O 0.413 0.803 0.178
O 0.706 0.701 0.534
O 0.251 0.524 0.370
O 0.614 0.185 0.161
O 0.956 0.746 0.424
O 0.326 0.318 0.148
O 0.039 0.247 0.189
O 0.507 0.385 0.382
O 0.765 0.459 0.287
O 0.513 0.607 0.294
O 0.285 0.105 0.233
O 0.704 0.894 0.420
O 0.402 0.802 0.508
K has 8 or 9 O at 2.63–3.12 Å; Tl has 5 or 6 O at 2.54–3.00 Å (uncounted ones from 3.08); V has 4 or 5 O at 1.63–2.19 Å (uncounted ones from 2.20); Ag has 4 to 6 O at 2.25–2.77 Å (uncounted ones from 2.83); Au has 2 O at 1.98–2.08 Å.
By those neighbours, the K polyhedra share faces with one another and form isolated groups; the Tl polyhedra share faces with one another and form isolated groups; the V polyhedra share corners and edges with one another and form chains; the Ag polyhedra share corners and edges with one another and form isolated groups and chains; no two Au share an anion. All the bonds between cations and anions together form a three-dimensional network.
Volume 13.26 Å³/atom. Energy +7.6 meV/atom above DFT's lowest, where the learned potential had +10.8 above its own lowest of these.
On the final k-mesh, 3×3×3, the largest force is 0.029 eV/Å.
The gap is 1.44 eV, and the smallest direct one 1.45 eV.
The valence top lies at k = (0.333, 0.333, 0.000) in the calculated cell's axes, and is 45% Au d, 24% O p, 15% Ag d, 9% Au s and 5% V d. Its inverse masses along x, y and z are 0.07, 0.09 and 0.09 per electron mass.
The conduction bottom lies at k = (0.000, 0.000, 0.000) in the calculated cell's axes, and is 72% V d, 10% O p, 6% Au d and 5% Au s. Its inverse masses along x, y and z are 0.01, 0.04 and 0.24 per electron mass.
The relaxation and the bands in r²SCAN+rVV10 took 277.23 CPU core-hours.
In our DFT code, on that code's own k-mesh, r²SCAN without rVV10 gives a gap of 1.43 eV and the hybrid with 17.1% exact exchange 2.61 eV. That share is 1/ε∞, with ε∞ = 5.85 from r²SCAN's linear response for F1-3, since this one's own ε∞ wasn't calculated. Adding the shift gives 2.62 eV.

S44, an ordered state, has 60 atoms in the cell that was calculated.
Its relaxation, from the learned potential's structure, with the volume in Å³/atom, the pressure in GPa, the largest force in eV/Å and the energy in meV/atom above the last step's:
13.622 -0.81 0.392 +1.78
13.351 +0.42 0.372 +2.14
13.494 +0.03 0.255 +0.47
13.489 +0.20 0.135 +0.20
13.483 +0.17 0.098 +0.13
13.526 -0.17 0.075 +0.08
13.502 -0.01 0.030 0.00
Relaxed:
P1; a 8.457, b 9.972, c 10.671, α 112.6, β 99.7, γ 93.8
K 0.022 0.513 0.841
K 0.009 0.493 0.489
Tl 0.867 0.055 0.013
Tl 0.851 0.094 0.655
V 0.591 0.353 0.544
V 0.261 0.275 0.632
V 0.445 0.629 0.782
V 0.753 0.713 0.690
V 0.574 0.355 0.869
V 0.264 0.288 0.972
V 0.453 0.629 0.121
V 0.751 0.711 0.026
V 0.580 0.343 0.202
V 0.264 0.269 0.301
V 0.453 0.618 0.449
V 0.754 0.709 0.356
Ag 0.440 0.969 0.718
Ag 0.393 0.962 0.036
Ag 0.133 0.641 0.239
Ag 0.623 0.015 0.287
Au 0.113 0.918 0.804
Au 0.918 0.376 0.103
Au 0.126 0.909 0.156
Au 0.119 0.910 0.489
O 0.711 0.676 0.839
O 0.261 0.537 0.717
O 0.632 0.184 0.495
O 0.962 0.730 0.723
O 0.327 0.306 0.486
O 0.068 0.281 0.605
O 0.510 0.383 0.706
O 0.769 0.458 0.614
O 0.516 0.598 0.617
O 0.278 0.092 0.582
O 0.711 0.880 0.737
O 0.424 0.805 0.833
O 0.704 0.663 0.167
O 0.263 0.533 0.068
O 0.616 0.186 0.812
O 0.960 0.730 0.066
O 0.312 0.326 0.825
O 0.063 0.295 0.963
O 0.508 0.377 0.036
O 0.753 0.462 0.929
O 0.503 0.608 0.951
O 0.274 0.102 0.895
O 0.709 0.882 0.089
O 0.423 0.800 0.183
O 0.711 0.657 0.497
O 0.272 0.509 0.382
O 0.608 0.170 0.139
O 0.965 0.720 0.390
O 0.327 0.306 0.155
O 0.069 0.254 0.273
O 0.539 0.371 0.372
O 0.774 0.439 0.244
O 0.521 0.593 0.283
O 0.298 0.085 0.236
O 0.720 0.878 0.414
O 0.411 0.784 0.502
K has 8 or 9 O at 2.64–3.08 Å (uncounted ones from 3.17); Tl has 4 or 5 O at 2.56–2.88 Å; V has 4 or 5 O at 1.61–2.18 Å (uncounted ones from 2.20); Ag has 4 to 6 O at 2.20–2.62 Å (uncounted ones from 2.64); Au has 2 O at 1.99–2.05 Å.
By those neighbours, the K polyhedra share faces with one another and form isolated groups; the Tl polyhedra share corners with one another and form isolated groups; the V polyhedra share corners and edges with one another and form chains; the Ag polyhedra share corners and edges with one another and form isolated groups; no two Au share an anion. All the bonds between cations and anions together form a three-dimensional network.

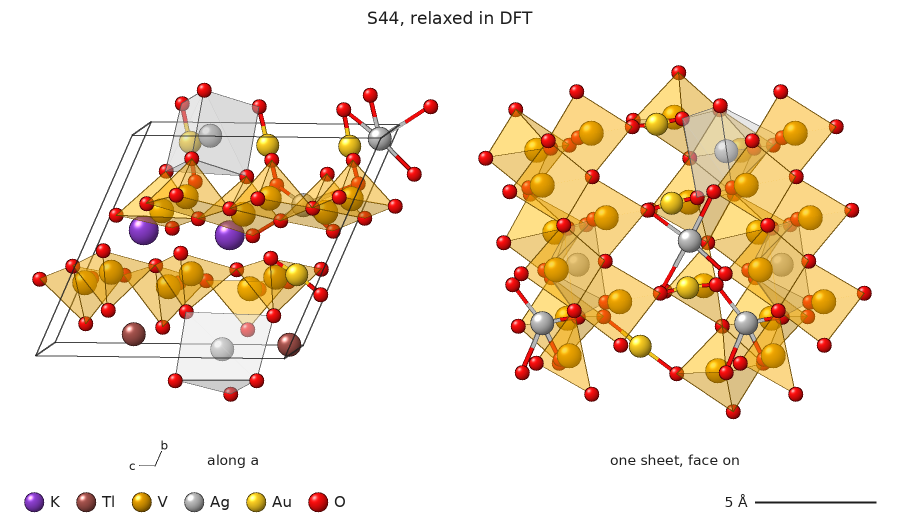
S44, relaxed in DFT, seen along a (left) and as one sheet, face on (right), with its conventional cell outlined. Polyhedra are drawn round V and Ag where four to nine neighbours enclose it, and the bonds of K and Tl are left out.

Volume 13.50 Å³/atom. Energy +5.2 meV/atom above DFT's lowest, where the learned potential had +6.2 above its own lowest of these.
On the final k-mesh, 3×3×3, the largest force is 0.032 eV/Å.
The gap is 1.70 eV, and the smallest direct one 1.72 eV.
The valence top lies at k = (0.000, 0.333, 0.000) in the calculated cell's axes, and is 36% Au d, 27% O p, 14% Ag d, 9% V d and 6% Au s. Its inverse masses along x, y and z are 0.31, 0.09 and 0.17 per electron mass.
The conduction bottom lies at k = (-0.333, -0.333, 0.333) in the calculated cell's axes, and is 79% V d and 12% O p. Its inverse masses along x, y and z are 0.23, 0.10 and 0.09 per electron mass.
The relaxation and the bands in r²SCAN+rVV10 took 11042 s on 60 CPU cores (Intel(R) Xeon(R) Processor).
In our DFT code, on that code's own k-mesh, r²SCAN without rVV10 gives a gap of 1.68 eV and the hybrid with 17.1% exact exchange 2.83 eV. That share is 1/ε∞, with ε∞ = 5.85 from r²SCAN's linear response for F1-3, since this one's own ε∞ wasn't calculated. Adding the shift gives 2.84 eV.
The density of states per eV and atom, smeared by 0.1 eV, against the energy in eV from the valence top. An orbital's share counts only what lies in the atoms' spheres. Energies with no states are left out. Columns: total, O p, V d, Ag d, Au d.
-6.8: 0.10 0.05 0.01 0.00 0.02
-6.6: 0.41 0.19 0.04 0.00 0.08
-6.4: 0.31 0.16 0.04 0.00 0.03
-6.2: 0.34 0.18 0.05 0.00 0.01
-6.0: 0.41 0.20 0.06 0.00 0.01
-5.8: 0.69 0.32 0.11 0.01 0.02
-5.6: 0.70 0.33 0.11 0.01 0.02
-5.4: 0.70 0.33 0.10 0.01 0.04
-5.2: 0.77 0.36 0.11 0.02 0.05
-5.0: 0.73 0.35 0.10 0.02 0.04
-4.8: 0.74 0.35 0.10 0.03 0.04
-4.6: 0.88 0.43 0.12 0.04 0.05
-4.4: 0.87 0.42 0.11 0.05 0.05
-4.2: 0.87 0.43 0.11 0.04 0.05
-4.0: 0.89 0.45 0.11 0.04 0.04
-3.8: 0.90 0.47 0.11 0.04 0.04
-3.6: 0.88 0.45 0.10 0.04 0.05
-3.4: 0.86 0.43 0.09 0.05 0.07
-3.2: 0.83 0.39 0.07 0.07 0.09
-3.0: 0.90 0.40 0.06 0.10 0.13
-2.8: 0.97 0.43 0.05 0.10 0.15
-2.6: 0.95 0.44 0.05 0.10 0.14
-2.4: 0.96 0.44 0.05 0.10 0.16
-2.2: 0.95 0.40 0.04 0.13 0.19
-2.0: 1.02 0.42 0.04 0.18 0.19
-1.8: 1.09 0.43 0.04 0.26 0.17
-1.6: 0.96 0.36 0.04 0.26 0.12
-1.4: 0.90 0.30 0.04 0.26 0.15
-1.2: 0.85 0.28 0.04 0.23 0.17
-1.0: 0.69 0.24 0.03 0.17 0.14
-0.8: 0.61 0.20 0.03 0.15 0.12
-0.6: 0.54 0.15 0.04 0.19 0.07
-0.4: 0.43 0.12 0.03 0.15 0.06
-0.2: 0.18 0.04 0.01 0.04 0.05
0.0: 0.12 0.03 0.01 0.02 0.04
0.2: 0.01 0.00 0.00 0.00 0.00
1.6: 0.10 0.01 0.06 0.00 0.00
1.8: 0.50 0.06 0.34 0.00 0.01
2.0: 0.65 0.09 0.44 0.00 0.01
2.2: 0.75 0.11 0.50 0.01 0.01
2.4: 0.73 0.11 0.48 0.01 0.01
2.6: 0.82 0.14 0.54 0.01 0.01
2.8: 0.88 0.16 0.58 0.01 0.01
3.0: 0.73 0.13 0.48 0.00 0.00
3.2: 0.52 0.10 0.34 0.00 0.00
3.4: 0.22 0.04 0.13 0.00 0.00
3.6: 0.23 0.04 0.11 0.00 0.01
3.8: 0.28 0.05 0.12 0.00 0.01
4.0: 0.26 0.04 0.10 0.00 0.01
4.2: 0.30 0.05 0.12 0.00 0.01
4.4: 0.39 0.06 0.18 0.00 0.01
4.6: 0.51 0.09 0.25 0.00 0.01
4.8: 0.56 0.11 0.28 0.00 0.01
5.0: 0.59 0.13 0.29 0.00 0.01
5.2: 0.61 0.15 0.30 0.00 0.01
5.4: 0.53 0.13 0.24 0.00 0.01
5.6: 0.55 0.14 0.24 0.00 0.01
5.8: 0.40 0.10 0.16 0.00 0.01
6.0: 0.26 0.07 0.08 0.00 0.01
6.2: 0.22 0.05 0.04 0.00 0.01
6.4: 0.10 0.02 0.02 0.00 0.00
6.6: 0.11 0.02 0.01 0.00 0.00
6.8: 0.14 0.03 0.01 0.00 0.01

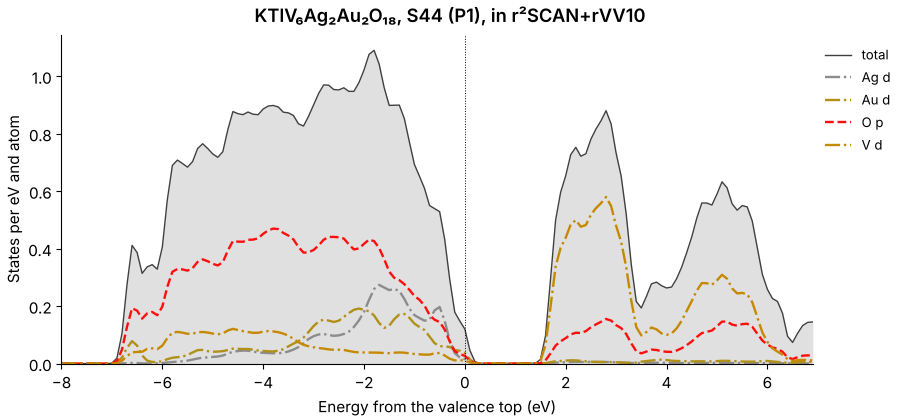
Density of states of S44, smeared by 0.1 eV. The gap on the k-mesh is 1.70 eV. The valence top has most weight on Au d, and the conduction bottom on V d. No bands along a path were calculated for this cell of 60 atoms.

S687, an ordered state, has 60 atoms in the cell that was calculated.
Relaxed:
P1; a 8.700, b 10.787, c 11.481, α 74.7, β 69.9, γ 66.8
K 0.334 0.150 0.406
K 0.730 0.505 0.528
Tl 0.328 0.843 0.041
Tl 0.313 0.502 0.400
V 0.057 0.999 0.685
V 0.970 0.323 0.265
V 0.710 0.931 0.184
V 0.980 0.667 0.255
V 0.706 0.260 0.201
V 0.341 0.398 0.730
V 0.715 0.599 0.191
V 0.341 0.735 0.733
V 0.055 0.336 0.678
V 0.334 0.065 0.742
V 0.071 0.676 0.668
V 0.968 0.994 0.271
Ag 0.345 0.830 0.407
Ag 0.699 0.163 0.539
Ag 0.361 0.544 0.020
Ag 0.699 0.841 0.532
Au 0.298 0.302 0.036
Au 0.745 0.687 0.883
Au 0.718 0.025 0.894
Au 0.719 0.370 0.917
O 0.089 0.147 0.721
O 0.944 0.179 0.214
O 0.835 0.059 0.712
O 0.192 0.269 0.219
O 0.903 0.282 0.415
O 0.139 0.005 0.535
O 0.767 0.083 0.176
O 0.927 0.514 0.247
O 0.568 0.923 0.321
O 0.196 0.604 0.203
O 0.922 0.663 0.407
O 0.598 0.991 0.074
O 0.090 0.810 0.733
O 0.258 0.256 0.742
O 0.576 0.263 0.342
O 0.177 0.932 0.262
O 0.421 0.331 0.857
O 0.584 0.345 0.096
O 0.802 0.742 0.162
O 0.277 0.584 0.737
O 0.553 0.631 0.317
O 0.480 0.745 0.593
O 0.451 0.661 0.840
O 0.630 0.656 0.065
O 0.114 0.485 0.690
O 0.256 0.917 0.764
O 0.836 0.398 0.737
O 0.491 0.046 0.609
O 0.417 0.018 0.861
O 0.092 0.356 0.528
O 0.782 0.411 0.185
O 0.950 0.856 0.207
O 0.848 0.728 0.700
O 0.507 0.370 0.606
O 0.858 0.984 0.419
O 0.145 0.719 0.519
K has 6 or 8 O at 2.59–3.08 Å; Tl has 3 or 6 O at 2.53–3.08 Å (uncounted ones from 3.06); V has 5 O at 1.62–2.14 Å, not counting any longer bonds; Ag has 3 to 6 O at 2.18–2.62 Å; Au has 2 O at 1.97–1.99 Å.
By those neighbours, the K polyhedra share corners with one another and form isolated groups; no two Tl share an anion; the V polyhedra share corners and edges with one another and form chains; the Ag polyhedra share corners and edges with one another and form isolated groups; no two Au share an anion. All the bonds between cations and anions together form a three-dimensional network.
Volume 15.33 Å³/atom. Energy +26.4 meV/atom above DFT's lowest, where the learned potential had +16.1 above its own lowest of these.
On the final k-mesh, 3×3×2, the largest force is 0.039 eV/Å.
The gap is 1.84 eV, and direct.
The valence top lies at k = (0.000, 0.333, 0.500) in the calculated cell's axes, and is 40% Au d, 23% O p, 21% Ag d, 10% Au s and 4% V d. Its inverse masses along x, y and z are 0.20, 0.41 and 0.21 per electron mass.
The conduction bottom lies at k = (0.000, 0.333, 0.500) in the calculated cell's axes, and is 84% V d and 12% O p. Its inverse masses along x, y and z are 0.03, 0.09 and 0.14 per electron mass.
The relaxation and the bands in r²SCAN+rVV10 took 16290 s on 60 CPU cores (Intel(R) Xeon(R) Processor).
In our DFT code, on that code's own k-mesh, r²SCAN without rVV10 gives a gap of 1.78 eV and the hybrid with 17.1% exact exchange 2.98 eV. That share is 1/ε∞, with ε∞ = 5.85 from r²SCAN's linear response for F1-3, since this one's own ε∞ wasn't calculated. Adding the shift gives 3.04 eV.

S808, an ordered state of polymorph S876, has 60 atoms in the cell that was calculated.
Relaxed:
P1; a 8.572, b 10.711, c 11.681, α 111.3, β 93.6, γ 113.3
K 0.743 0.595 0.374
K 0.733 0.966 0.400
Tl 0.567 0.403 0.919
Tl 0.300 0.402 0.612
V 0.117 0.585 0.862
V 0.829 0.930 0.699
V 0.202 0.407 0.282
V 0.875 0.753 0.153
V 0.194 0.740 0.282
V 0.879 0.098 0.168
V 0.167 0.069 0.314
V 0.903 0.413 0.125
V 0.117 0.916 0.850
V 0.803 0.265 0.708
V 0.124 0.246 0.827
V 0.796 0.600 0.736
Ag 0.415 0.599 0.098
Ag 0.424 0.937 0.137
Ag 0.568 0.061 0.860
Ag 0.291 0.027 0.601
Au 0.541 0.817 0.922
Au 0.413 0.695 0.564
Au 0.570 0.321 0.452
Au 0.470 0.184 0.083
O 0.310 0.649 0.817
O 0.610 0.876 0.697
O 0.171 0.641 0.013
O 0.856 0.869 0.557
O 0.070 0.384 0.787
O 0.876 0.128 0.731
O 0.394 0.442 0.254
O 0.692 0.706 0.207
O 0.216 0.509 0.436
O 0.785 0.228 0.560
O 0.047 0.722 0.837
O 0.927 0.958 0.206
O 0.400 0.811 0.265
O 0.734 0.109 0.246
O 0.231 0.357 0.975
O 0.778 0.984 0.012
O 0.150 0.536 0.224
O 0.864 0.800 0.760
O 0.386 0.134 0.313
O 0.710 0.351 0.169
O 0.144 0.095 0.456
O 0.859 0.348 0.972
O 0.127 0.869 0.238
O 0.939 0.614 0.186
O 0.255 0.928 0.760
O 0.598 0.184 0.727
O 0.226 0.018 0.007
O 0.824 0.688 0.001
O 0.125 0.215 0.282
O 0.854 0.470 0.784
O 0.271 0.235 0.742
O 0.603 0.556 0.767
O 0.201 0.802 0.434
O 0.764 0.515 0.578
O 0.044 0.056 0.833
O 0.978 0.280 0.153
K has 6 O at 2.58–2.89 Å; Tl has 6 or 7 O at 2.57–2.99 Å; V has 5 O at 1.61–2.07 Å, not counting any longer bonds; Ag has 3 to 5 O at 2.23–2.77 Å (uncounted ones from 2.78); Au has 2 O at 1.98–2.00 Å.
By those neighbours, the K polyhedra share edges with one another and form isolated groups; the Tl polyhedra share edges with one another and form isolated groups; the V polyhedra share corners and edges with one another and form chains; the Ag polyhedra share edges with one another and form isolated groups; no two Au share an anion. All the bonds between cations and anions together form a three-dimensional network.
Volume 14.84 Å³/atom. Energy +31.0 meV/atom above DFT's lowest, where the learned potential had +18.4 above its own lowest of these.
On the final k-mesh, 3×3×2, the largest force is 0.036 eV/Å.
The gap is 1.79 eV, and direct.
The valence top lies at k = (0.333, 0.000, 0.500) in the calculated cell's axes, and is 34% Ag d, 28% Au d, 24% O p, 6% Au s and 4% V d. Its inverse masses along x, y and z are 0.05, 0.01 and 0.14 per electron mass.
The conduction bottom lies at k = (0.333, 0.000, 0.500) in the calculated cell's axes, and is 81% V d and 12% O p. Its inverse masses along x, y and z are 0.11, 0.07 and 0.08 per electron mass.
The relaxation and the bands in r²SCAN+rVV10 took 10095 s on 60 CPU cores (Intel(R) Xeon(R) Processor).
In our DFT code, on that code's own k-mesh, r²SCAN without rVV10 gives a gap of 1.77 eV and the hybrid with 17.1% exact exchange 3.03 eV. That share is 1/ε∞, with ε∞ = 5.85 from r²SCAN's linear response for F1-3, since this one's own ε∞ wasn't calculated. Adding the shift gives 3.05 eV.

S876, an ordered state, has 60 atoms in the cell that was calculated.
Relaxed:
P-1; a 8.444, b 10.697, c 12.083, α 65.4, β 85.3, γ 67.2
K 2i 0.243 0.020 0.396
Tl 2i 0.882 0.404 0.381
V 2i 0.475 0.413 0.870
V 2i 0.099 0.062 0.700
V 2i 0.198 0.602 0.268
V 2i 0.882 0.257 0.154
V 2i 0.538 0.267 0.278
V 2i 0.210 0.916 0.146
Ag 2i 0.181 0.403 0.102
Ag 2i 0.514 0.078 0.123
Au 2i 0.279 0.184 0.911
Au 2i 0.253 0.321 0.549
O 2i 0.346 0.355 0.817
O 2i 0.251 0.136 0.685
O 2i 0.472 0.353 0.018
O 2i 0.024 0.097 0.566
O 2i 0.320 0.612 0.810
O 2i 0.258 0.864 0.760
O 2i 0.043 0.564 0.238
O 2i 0.024 0.278 0.226
O 2i 0.263 0.508 0.419
O 2i 0.431 0.781 0.578
O 2i 0.689 0.275 0.853
O 2i 0.016 0.057 0.175
O 2i 0.408 0.192 0.259
O 2i 0.361 0.918 0.219
O 2i 0.125 0.646 0.992
O 2i 0.208 0.012 0.991
O 2i 0.384 0.471 0.218
O 2i 0.921 0.200 0.745
K has 6 O at 2.57–2.90 Å; Tl has 6 O at 2.59–3.07 Å; V has 5 O at 1.61–2.02 Å, not counting any longer bonds; Ag has 4 or 5 O at 2.23–2.71 Å (uncounted ones from 2.74); Au has 2 O at 1.98–1.99 Å.
By those neighbours, the K polyhedra share edges with one another and form isolated groups; no two Tl share an anion; the V polyhedra share corners and edges with one another and form chains; the Ag polyhedra share edges with one another and form isolated groups; no two Au share an anion. All the bonds between cations and anions together form a three-dimensional network.
Volume 15.17 Å³/atom. Energy +32.3 meV/atom above DFT's lowest, where the learned potential had +19.6 above its own lowest of these.
On the final k-mesh, 3×3×2, the largest force is 0.035 eV/Å.
The gap is 1.91 eV, and the smallest direct one 1.92 eV.
The valence top lies at k = (0.333, 0.333, 0.000) in the calculated cell's axes, and is 33% Au d, 32% Ag d, 23% O p and 8% Au s. Its inverse masses along x, y and z are 0.03, 0.07 and 0.12 per electron mass.
The conduction bottom lies at k = (0.000, 0.000, 0.500) in the calculated cell's axes, and is 84% V d and 11% O p. Its inverse masses along x, y and z are 0.03, 0.27 and 0.14 per electron mass.
The relaxation and the bands in r²SCAN+rVV10 took 16329 s on 60 CPU cores (Intel(R) Xeon(R) Processor).
In our DFT code, on that code's own k-mesh, r²SCAN without rVV10 gives a gap of 1.90 eV and the hybrid with 17.1% exact exchange 3.19 eV. That share is 1/ε∞, with ε∞ = 5.85 from r²SCAN's linear response for F1-3, since this one's own ε∞ wasn't calculated. Adding the shift gives 3.20 eV.
